# The electronic structure of Sc5Sb2H21, state by state

The nominal charges in Sc5Sb2H21 are Sc +3, Sb +3 and H -1. A search with a learned interatomic potential found its low states, of which a few were chosen to stand for the rest. The states were relaxed in DFT (VASP 6.6.1, r²SCAN+rVV10, PAW, a cutoff of 600 eV, no spin-orbit coupling and no U), keeping their symmetry. They were picked by the potential's energies, as the lowest states of the close polymorphs and of some unlike ones, so some low states are left out. The relaxations used a coarser k-mesh than the final energies and bands. A structure is given by its space group, its conventional cell in Å and degrees, and one atom of each site, with its Wyckoff position and fractional coordinates. Wave vectors and meshes refer to the primitive cell that was calculated, which isn't always the one printed. An atom's neighbours are those within 1.2 times the distance of its nearest, with each distance scaled by the two atoms' covalent radii, and any within the sum of those radii.

S1, an ordered state, has 56 atoms in the cell that was calculated.
Its relaxation, from the learned potential's structure, with the volume in Å³/atom, the pressure in GPa, the largest force in eV/Å and the energy in meV/atom above the last step's:
11.126 +0.70 0.812 +10.99
11.307 +0.42 0.768 +10.34
11.181 +0.60 0.608 +8.75
11.243 +0.30 1.485 +9.08
11.306 -0.04 0.400 +6.98
11.271 -0.16 0.153 +6.47
11.208 -0.16 0.126 +6.38
11.199 -0.19 0.056 +6.27
11.185 -0.19 0.102 +6.24
11.168 -0.22 0.067 +6.21
11.110 -0.20 0.092 +6.15
11.098 -0.15 0.085 +6.15
11.125 -0.30 0.222 +6.16
11.102 -0.15 0.121 +6.15
11.114 -0.12 0.251 +6.15
11.162 -0.23 0.247 +6.18
11.098 -0.20 0.439 +1.15
10.921 +0.09 0.431 +1.14
11.001 -0.05 0.206 +0.27
11.032 -0.09 0.202 +0.33
11.100 -0.20 0.075 +0.05
11.085 -0.14 0.054 +0.02
11.085 -0.15 0.023 0.00
Relaxed:
P1; a 6.489, b 6.873, c 14.393, α 84.8, β 89.8, γ 76.2
Sc 0.498 0.650 0.655
Sc 0.552 0.426 0.393
Sc 0.384 0.102 0.286
Sc 0.359 0.219 0.604
Sc 0.691 0.877 0.472
Sc 0.996 0.656 0.658
Sc 0.054 0.423 0.428
Sc 0.888 0.112 0.288
Sc 0.854 0.215 0.609
Sc 0.193 0.872 0.471
Sb 0.641 0.971 0.758
Sb 0.759 0.724 0.272
Sb 0.195 0.972 0.756
Sb 0.202 0.721 0.272
H 0.622 0.126 0.377
H 0.428 0.923 0.559
H 0.791 0.397 0.491
H 0.029 0.499 0.035
H 0.313 0.329 0.354
H 0.692 0.900 0.991
H 0.566 0.381 0.610
H 0.911 0.152 0.130
H 0.424 0.942 0.402
H 0.975 0.576 0.817
H 0.829 0.299 0.950
H 0.738 0.698 0.586
H 0.823 0.097 0.131
H 0.283 0.462 0.690
H 0.711 0.840 0.038
H 0.079 0.503 0.808
H 0.495 0.670 0.478
H 0.870 0.223 0.916
H 0.804 0.461 0.691
H 0.586 0.293 0.256
H 0.045 0.501 0.086
H 0.134 0.127 0.368
H 0.934 0.920 0.569
H 0.627 0.149 0.528
H 0.537 0.495 0.044
H 0.842 0.333 0.358
H 0.189 0.904 0.991
H 0.330 0.399 0.487
H 0.459 0.074 0.132
H 0.916 0.986 0.416
H 0.494 0.561 0.817
H 0.331 0.308 0.955
H 0.120 0.155 0.519
H 0.347 0.141 0.130
H 0.057 0.407 0.582
H 0.199 0.854 0.040
H 0.564 0.462 0.804
H 0.987 0.687 0.480
H 0.360 0.228 0.922
H 0.236 0.692 0.585
H 0.109 0.229 0.224
H 0.539 0.509 0.094
Sc has 6 to 9 H at 1.86–2.31 Å (uncounted ones from 2.28); H–H contacts of 0.75–0.76 Å.
By those neighbours, the Sc polyhedra share corners, edges and faces with one another and form sheets; no two Sb share an anion. All the bonds between cations and anions together form isolated groups and sheets.

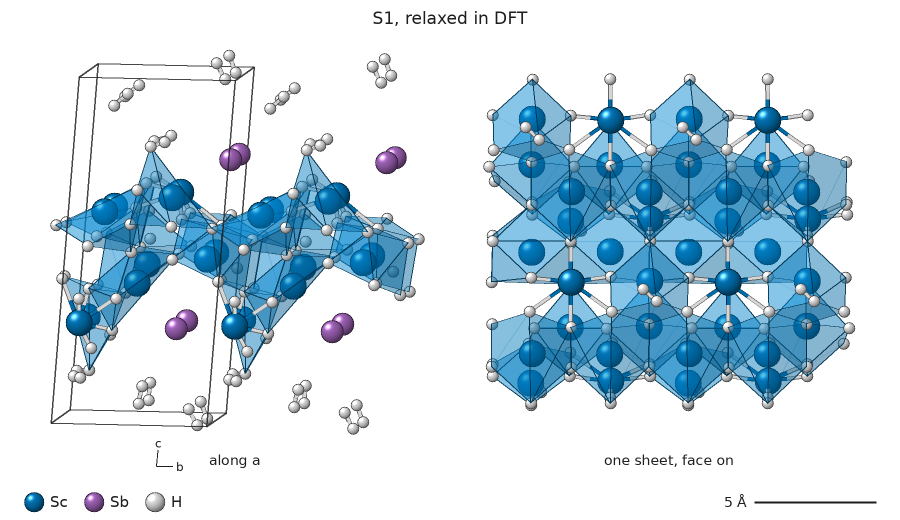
S1, relaxed in DFT, seen along a (left) and as one sheet, face on (right), with its conventional cell outlined. Polyhedra are drawn round Sc where four to nine neighbours enclose it.

Volume 11.09 Å³/atom. Energy 0.0 meV/atom above DFT's lowest, where the learned potential had 0.0 above its own lowest of these.
On the final k-mesh, 4×4×2, the largest force is 0.015 eV/Å.
The gap is 0.28 eV, and the smallest direct one 0.59 eV.
The valence top lies at k = (0.000, 0.250, 0.500) in the calculated cell's axes, and is 55% Sb p, 30% Sc d, 8% Sb s and 4% H s. Its inverse masses along x, y and z are 0.35, 0.12 and 0.41 per electron mass.
The conduction bottom lies at k = (0.500, 0.500, 0.000) in the calculated cell's axes, and is 55% Sc d, 28% Sb p, 7% Sb s and 4% Sb d. Its inverse masses along x, y and z are 8.34, 0.63 and 0.10 per electron mass.
The relaxation and the bands in r²SCAN+rVV10 took 11887 s on 16 CPU cores (AMD EPYC).
In our DFT code, on that code's own k-mesh, r²SCAN without rVV10 gives a gap of 0.83 eV and the hybrid with 12.1% exact exchange 1.38 eV. That share is 1/ε∞, with ε∞ = 8.25 from r²SCAN's linear response for this state. Adding the shift gives 0.83 eV.
The density of states per eV and atom, smeared by 0.1 eV, against the energy in eV from the valence top. An orbital's share counts only what lies in the atoms' spheres. Energies with no states are left out. Columns: total, H s, Sc d, Sb p.
-8.0: 0.15 0.06 0.00 0.00
-7.8: 0.17 0.07 0.00 0.00
-7.6: 0.22 0.08 0.00 0.00
-7.4: 0.20 0.08 0.00 0.00
-7.2: 0.17 0.07 0.00 0.00
-7.0: 0.10 0.03 0.00 0.00
-6.8: 0.08 0.03 0.00 0.00
-6.6: 0.18 0.07 0.00 0.00
-6.4: 0.17 0.07 0.00 0.00
-6.2: 0.19 0.08 0.00 0.00
-6.0: 0.23 0.11 0.00 0.00
-5.8: 0.29 0.15 0.00 0.00
-5.6: 0.32 0.17 0.00 0.00
-5.4: 0.29 0.14 0.01 0.00
-5.2: 0.16 0.06 0.01 0.00
-5.0: 0.15 0.04 0.01 0.00
-4.8: 0.19 0.06 0.01 0.00
-4.6: 0.14 0.04 0.01 0.00
-4.4: 0.24 0.07 0.02 0.00
-4.2: 0.20 0.06 0.02 0.00
-4.0: 0.23 0.06 0.03 0.00
-3.8: 0.23 0.06 0.03 0.00
-3.6: 0.18 0.05 0.03 0.00
-3.4: 0.20 0.05 0.03 0.01
-3.2: 0.23 0.06 0.03 0.01
-3.0: 0.22 0.06 0.03 0.01
-2.8: 0.14 0.03 0.02 0.01
-2.6: 0.14 0.03 0.02 0.01
-2.4: 0.19 0.03 0.02 0.03
-2.2: 0.20 0.03 0.03 0.03
-2.0: 0.09 0.01 0.01 0.01
-1.8: 0.10 0.01 0.01 0.02
-1.6: 0.18 0.01 0.02 0.04
-1.4: 0.21 0.01 0.03 0.05
-1.2: 0.17 0.01 0.02 0.04
-1.0: 0.21 0.01 0.03 0.05
-0.8: 0.21 0.01 0.03 0.05
-0.6: 0.17 0.01 0.03 0.04
-0.4: 0.12 0.00 0.02 0.03
-0.2: 0.13 0.00 0.02 0.04
0.0: 0.08 0.00 0.01 0.02
0.2: 0.02 0.00 0.00 0.00
0.4: 0.05 0.00 0.01 0.01
0.6: 0.02 0.00 0.01 0.00
1.0: 0.05 0.00 0.02 0.00
1.2: 0.18 0.00 0.08 0.01
1.4: 0.25 0.00 0.12 0.01
1.6: 0.23 0.00 0.12 0.01
1.8: 0.32 0.00 0.17 0.01
2.0: 0.38 0.00 0.21 0.01
2.2: 0.40 0.00 0.23 0.01
2.4: 0.42 0.00 0.24 0.01
2.6: 0.36 0.00 0.21 0.01
2.8: 0.43 0.00 0.27 0.01
3.0: 0.48 0.01 0.31 0.01
3.2: 0.49 0.01 0.32 0.01
3.4: 0.57 0.01 0.38 0.01
3.6: 0.54 0.01 0.36 0.02
3.8: 0.49 0.01 0.33 0.02
4.0: 0.42 0.01 0.26 0.02
4.2: 0.30 0.01 0.17 0.01
4.4: 0.28 0.01 0.15 0.02
4.6: 0.31 0.01 0.15 0.02
4.8: 0.33 0.02 0.16 0.02
5.0: 0.30 0.02 0.13 0.01
5.2: 0.32 0.03 0.13 0.01
5.4: 0.32 0.02 0.13 0.01
5.6: 0.37 0.03 0.14 0.01
5.8: 0.43 0.04 0.15 0.02
6.0: 0.39 0.03 0.13 0.02
6.2: 0.36 0.03 0.11 0.02
6.4: 0.33 0.03 0.09 0.01
6.6: 0.27 0.02 0.06 0.01

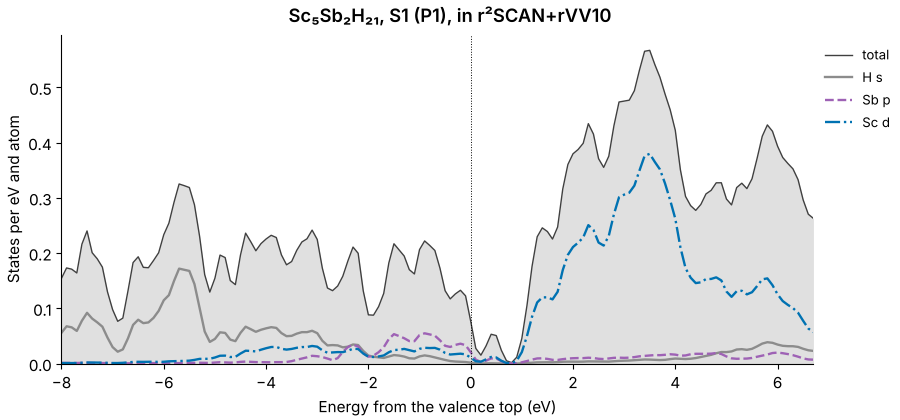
Density of states of S1, smeared by 0.1 eV. The gap on the k-mesh is 0.28 eV. The valence top has most weight on Sb p, and the conduction bottom on Sc d. No bands along a path were calculated for this cell of 56 atoms.

S11, an ordered state, has 56 atoms in the cell that was calculated.
Its relaxation, from the learned potential's structure, with the volume in Å³/atom, the pressure in GPa, the largest force in eV/Å and the energy in meV/atom above the last step's:
12.103 +0.75 0.241 +4.08
12.273 +0.49 0.235 +3.92
12.254 0.00 0.060 +3.04
12.235 -0.15 0.234 +3.17
12.224 -0.26 0.059 +2.97
12.155 -0.15 0.065 +2.92
12.197 -0.10 0.031 +2.93
12.197 -0.16 0.152 +4.04
12.024 +0.09 0.156 +4.07
12.122 -0.04 0.046 +3.79
12.195 -0.23 0.065 +3.80
12.161 -0.19 0.056 +3.76
12.096 -0.07 0.088 +3.74
12.138 -0.10 0.054 +3.72
12.157 -0.16 0.126 +3.70
12.157 -0.09 0.178 +3.12
11.984 +0.17 0.170 +3.20
12.170 -0.17 0.177 +2.96
12.098 -0.09 0.276 +3.13
12.147 -0.12 0.164 +2.82
12.123 -0.19 0.673 +2.90
12.108 -0.14 0.136 +2.82
12.090 -0.14 0.041 +2.77
12.073 -0.16 0.290 +2.75
12.075 -0.17 0.310 +2.72
12.089 -0.20 0.244 +2.65
12.077 -0.20 0.051 +2.55
12.056 -0.20 0.101 +2.42
12.034 -0.21 0.105 +2.25
12.011 -0.21 0.082 +2.05
11.987 -0.20 0.071 +1.81
11.962 -0.21 0.093 +1.53
11.932 -0.19 0.119 +1.20
11.904 -0.18 0.143 +0.86
11.869 -0.14 0.172 +0.54
11.850 -0.08 0.295 +0.37
11.843 -0.14 1.089 +0.73
11.854 -0.02 0.414 +0.23
11.874 -0.22 1.074 +1.15
11.865 -0.08 0.809 +0.45
11.854 -0.01 0.415 +0.24
11.687 +0.26 0.431 +0.35
11.889 -0.16 0.531 +0.12
11.906 -0.24 0.402 +0.29
11.861 -0.16 0.237 +0.08
11.802 -0.02 0.350 +0.10
11.718 -0.05 1.239 +0.60
11.760 -0.01 0.659 +0.80
11.795 -0.14 0.165 -0.08
11.685 -0.11 0.213 +0.01
11.699 -0.07 0.040 -0.19
11.699 -0.15 0.140 +0.32
11.534 +0.15 0.144 +0.42
11.681 -0.10 0.130 +0.11
11.701 -0.20 0.159 +0.43
11.717 -0.16 0.133 +0.04
11.685 -0.15 0.039 0.00
Relaxed:
P1; a 5.952, b 6.551, c 16.880, α 95.7, β 92.4, γ 90.0
Sc 0.818 0.199 0.198
Sc 0.320 0.950 0.202
Sc 0.799 0.287 0.537
Sc 0.742 0.994 0.370
Sc 0.293 0.531 0.514
Sc 0.818 0.699 0.198
Sc 0.320 0.450 0.202
Sc 0.799 0.787 0.538
Sc 0.742 0.494 0.370
Sc 0.294 0.031 0.514
Sb 0.660 0.909 0.050
Sb 0.301 0.241 0.359
Sb 0.660 0.412 0.051
Sb 0.301 0.740 0.359
H 0.371 0.568 0.649
H 0.809 0.056 0.608
H 0.809 0.553 0.607
H 0.949 0.300 0.742
H 0.620 0.023 0.484
H 0.083 0.857 0.775
H 0.995 0.956 0.225
H 0.649 0.462 0.248
H 0.001 0.367 0.776
H 0.374 0.422 0.074
H 0.796 0.258 0.426
H 0.961 0.523 0.485
H 0.583 0.071 0.866
H 0.190 0.840 0.798
H 0.467 0.791 0.556
H 0.815 0.229 0.312
H 0.487 0.696 0.185
H 0.649 0.962 0.247
H 0.508 0.564 0.824
H 0.487 0.196 0.184
H 0.243 0.556 0.649
H 0.378 0.064 0.649
H 0.134 0.791 0.555
H 0.134 0.291 0.555
H 0.642 0.844 0.742
H 0.796 0.758 0.427
H 0.164 0.639 0.960
H 0.142 0.688 0.156
H 0.171 0.148 0.958
H 0.687 0.756 0.716
H 0.374 0.920 0.074
H 0.620 0.523 0.484
H 0.467 0.291 0.555
H 0.525 0.535 0.866
H 0.044 0.638 0.944
H 0.961 0.023 0.485
H 0.816 0.729 0.312
H 0.995 0.456 0.225
H 0.142 0.188 0.156
H 0.572 0.142 0.834
H 0.053 0.138 0.942
H 0.250 0.070 0.650
Sc has 7 to 9 H at 1.87–2.30 Å; Sb has 0 or 1 H at 1.76–1.77 Å; H–H contacts of 0.74–0.76 Å.
By those neighbours, the Sc polyhedra share corners, edges and faces with one another and form sheets; no two Sb share an anion. All the bonds between cations and anions together form isolated groups and sheets.

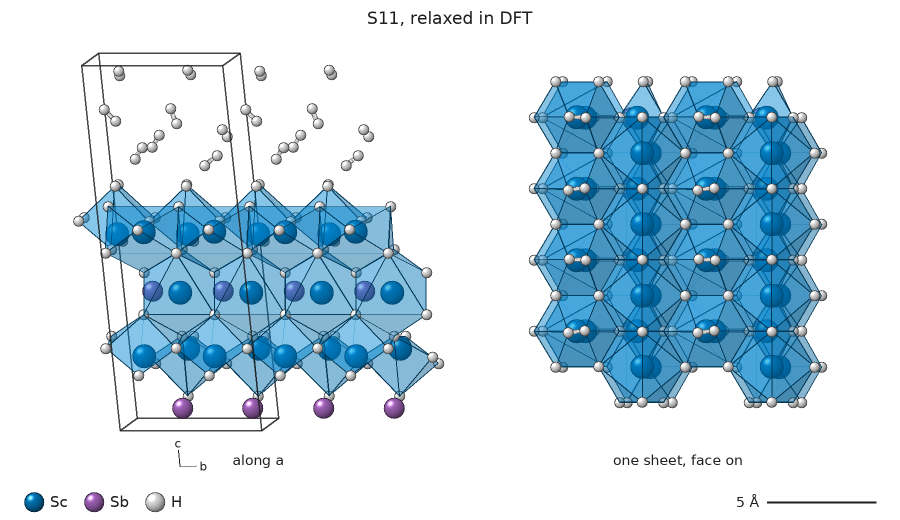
S11, relaxed in DFT, seen along a (left) and as one sheet, face on (right), with its conventional cell outlined. Polyhedra are drawn round Sc.

Volume 11.69 Å³/atom. Energy +4.4 meV/atom above DFT's lowest, where the learned potential had +2.1 above its own lowest of these.
On the final k-mesh, 6×5×2, the largest force is 0.042 eV/Å.
It is a metal, with 0.111 states per eV and atom at the Fermi level, whose weight in the atoms' spheres is 69% Sc d and 21% Sb p.
The relaxation and the bands in r²SCAN+rVV10 took 17320 s on 16 CPU cores (AMD EPYC), not counting earlier runs of it.
The bands nearest the Fermi level, in eV from it:
Γ: -3.18 -2.91 -2.83 -2.35 -2.22 -1.95 -1.46 -1.20 0.09 0.40 0.42 0.68 0.88 0.89 1.01 1.07
X: -2.77 -2.77 -2.23 -2.22 -1.97 -1.96 -1.78 -1.73 -0.77 -0.69 -0.22 -0.21 0.40 0.40 0.84 0.84
Y: -3.48 -2.87 -2.76 -2.71 -2.24 -1.91 -1.40 -0.79 0.41 0.48 0.50 0.56 0.68 0.95 1.00 1.04
Z: -3.19 -2.92 -2.83 -2.35 -2.22 -1.95 -1.46 -1.21 0.09 0.40 0.42 0.68 0.88 0.89 1.01 1.07
R_2: -2.81 -2.80 -2.13 -2.11 -2.06 -2.04 -1.74 -1.70 -0.71 -0.62 0.60 0.61 0.78 0.78 0.83 0.84
T_2: -3.48 -2.87 -2.76 -2.71 -2.23 -1.92 -1.40 -0.79 0.41 0.48 0.50 0.57 0.68 0.95 1.00 1.03
U_2: -2.77 -2.77 -2.23 -2.22 -1.97 -1.96 -1.78 -1.73 -0.77 -0.69 -0.22 -0.21 0.40 0.40 0.83 0.84
V_2: -2.81 -2.80 -2.13 -2.11 -2.06 -2.04 -1.74 -1.71 -0.71 -0.62 0.60 0.61 0.78 0.78 0.83 0.84
0.2 of the way from Γ to X: -3.18 -2.95 -2.83 -2.37 -2.24 -1.94 -1.46 -1.25 0.03 0.39 0.42 0.70 0.81 0.88 0.90 0.96
0.4 of the way from Γ to X: -3.07 -2.92 -2.84 -2.41 -2.29 -1.91 -1.45 -1.39 -0.10 0.28 0.40 0.47 0.57 0.75 0.82 0.92
0.6 of the way from Γ to X: -3.20 -2.84 -2.66 -2.35 -2.23 -1.87 -1.62 -1.44 -0.38 -0.22 0.21 0.37 0.41 0.65 0.72 0.91
0.8 of the way from Γ to X: -2.87 -2.82 -2.69 -2.29 -1.94 -1.86 -1.77 -1.28 -1.17 -0.28 -0.12 0.04 0.41 0.42 0.77 0.89
0.2 of the way from Y to Γ: -3.40 -2.91 -2.69 -2.67 -2.19 -1.87 -1.41 -0.99 0.41 0.42 0.48 0.51 0.68 0.95 1.01 1.06
0.4 of the way from Y to Γ: -3.44 -2.89 -2.64 -2.58 -2.06 -1.74 -1.42 -1.41 0.33 0.35 0.46 0.48 0.73 0.93 1.03 1.07
0.6 of the way from Y to Γ: -3.41 -2.89 -2.65 -2.46 -1.97 -1.83 -1.53 -1.44 0.23 0.38 0.43 0.47 0.81 0.91 1.02 1.10
0.8 of the way from Y to Γ: -3.27 -2.91 -2.75 -2.37 -2.13 -1.95 -1.45 -1.30 0.13 0.41 0.43 0.57 0.87 0.89 1.01 1.09
0.2 of the way from Γ to Z: -3.18 -2.91 -2.83 -2.35 -2.22 -1.95 -1.46 -1.20 0.09 0.40 0.42 0.68 0.88 0.89 1.01 1.07
0.4 of the way from Γ to Z: -3.18 -2.91 -2.83 -2.35 -2.22 -1.95 -1.46 -1.20 0.09 0.40 0.42 0.68 0.88 0.89 1.01 1.07
0.6 of the way from Γ to Z: -3.19 -2.91 -2.83 -2.35 -2.22 -1.95 -1.46 -1.20 0.09 0.40 0.42 0.68 0.88 0.89 1.01 1.07
0.8 of the way from Γ to Z: -3.19 -2.91 -2.83 -2.35 -2.22 -1.95 -1.46 -1.21 0.09 0.40 0.42 0.68 0.88 0.89 1.01 1.07
0.2 of the way from R_2 to Γ: -2.89 -2.79 -2.77 -2.23 -1.99 -1.84 -1.72 -1.22 -1.21 0.01 0.46 0.48 0.66 0.71 0.82 0.95
0.4 of the way from R_2 to Γ: -3.15 -2.75 -2.73 -2.31 -2.15 -1.85 -1.78 -1.40 -0.41 0.25 0.25 0.53 0.61 0.61 0.85 1.01
0.6 of the way from R_2 to Γ: -3.01 -2.96 -2.70 -2.47 -1.96 -1.95 -1.67 -1.44 0.11 0.21 0.33 0.51 0.52 0.81 0.94 1.05
0.8 of the way from R_2 to Γ: -3.27 -2.94 -2.76 -2.38 -2.16 -1.94 -1.45 -1.35 0.08 0.41 0.42 0.55 0.81 0.90 0.93 1.03
0.2 of the way from Γ to T_2: -3.27 -2.91 -2.75 -2.37 -2.13 -1.95 -1.45 -1.30 0.13 0.41 0.43 0.57 0.87 0.89 1.01 1.09
0.4 of the way from Γ to T_2: -3.41 -2.89 -2.65 -2.46 -1.97 -1.83 -1.53 -1.44 0.23 0.38 0.43 0.47 0.81 0.91 1.02 1.10
0.6 of the way from Γ to T_2: -3.44 -2.89 -2.64 -2.58 -2.06 -1.74 -1.42 -1.41 0.33 0.35 0.46 0.48 0.73 0.93 1.03 1.07
0.8 of the way from Γ to T_2: -3.40 -2.91 -2.69 -2.67 -2.18 -1.87 -1.41 -0.99 0.41 0.42 0.48 0.52 0.68 0.95 1.01 1.06
0.2 of the way from U_2 to Γ: -2.87 -2.82 -2.69 -2.29 -1.94 -1.86 -1.77 -1.28 -1.17 -0.27 -0.12 0.04 0.41 0.42 0.77 0.89
0.4 of the way from U_2 to Γ: -3.20 -2.84 -2.66 -2.35 -2.23 -1.87 -1.62 -1.44 -0.38 -0.22 0.21 0.37 0.41 0.65 0.72 0.91
0.6 of the way from U_2 to Γ: -3.07 -2.92 -2.84 -2.41 -2.29 -1.91 -1.45 -1.39 -0.10 0.28 0.40 0.47 0.57 0.75 0.82 0.92
0.8 of the way from U_2 to Γ: -3.18 -2.95 -2.83 -2.37 -2.24 -1.94 -1.46 -1.25 0.03 0.39 0.42 0.70 0.81 0.88 0.90 0.96
0.2 of the way from Γ to V_2: -3.27 -2.94 -2.76 -2.38 -2.16 -1.94 -1.45 -1.35 0.08 0.41 0.42 0.55 0.81 0.90 0.93 1.03
0.4 of the way from Γ to V_2: -3.01 -2.96 -2.70 -2.47 -1.96 -1.95 -1.67 -1.44 0.11 0.21 0.33 0.51 0.51 0.82 0.94 1.04
0.6 of the way from Γ to V_2: -3.15 -2.76 -2.73 -2.31 -2.15 -1.85 -1.78 -1.40 -0.41 0.24 0.25 0.54 0.61 0.61 0.86 1.00
0.8 of the way from Γ to V_2: -2.89 -2.79 -2.77 -2.23 -1.99 -1.84 -1.72 -1.22 -1.21 0.01 0.46 0.48 0.66 0.70 0.82 0.95
The density of states per eV and atom, smeared by 0.1 eV, against the energy in eV from the Fermi level. An orbital's share counts only what lies in the atoms' spheres. Energies with no states are left out. Columns: total, H s, Sc d, Sb p.
-8.0: 0.06 0.02 0.00 0.00
-7.8: 0.13 0.05 0.00 0.00
-7.6: 0.17 0.07 0.00 0.00
-7.4: 0.09 0.04 0.00 0.00
-7.2: 0.22 0.10 0.00 0.00
-7.0: 0.33 0.16 0.00 0.00
-6.8: 0.36 0.18 0.00 0.00
-6.6: 0.34 0.17 0.01 0.00
-6.4: 0.25 0.12 0.00 0.00
-6.2: 0.17 0.07 0.01 0.00
-6.0: 0.17 0.05 0.01 0.00
-5.8: 0.20 0.06 0.01 0.00
-5.6: 0.21 0.06 0.01 0.00
-5.4: 0.17 0.05 0.01 0.00
-5.2: 0.21 0.06 0.02 0.01
-5.0: 0.29 0.08 0.03 0.01
-4.8: 0.23 0.06 0.03 0.01
-4.6: 0.26 0.07 0.03 0.02
-4.4: 0.26 0.07 0.03 0.02
-4.2: 0.21 0.05 0.02 0.02
-4.0: 0.28 0.07 0.03 0.02
-3.8: 0.23 0.06 0.03 0.01
-3.6: 0.27 0.06 0.04 0.02
-3.4: 0.20 0.05 0.03 0.01
-3.2: 0.07 0.01 0.01 0.00
-3.0: 0.17 0.02 0.02 0.03
-2.8: 0.23 0.02 0.03 0.05
-2.6: 0.13 0.01 0.02 0.03
-2.4: 0.07 0.00 0.01 0.02
-2.2: 0.12 0.01 0.02 0.03
-2.0: 0.17 0.01 0.02 0.04
-1.8: 0.17 0.01 0.02 0.05
-1.6: 0.08 0.00 0.01 0.02
-1.4: 0.13 0.00 0.02 0.03
-1.2: 0.13 0.00 0.02 0.04
-1.0: 0.03 0.00 0.01 0.01
-0.8: 0.01 0.00 0.00 0.00
-0.2: 0.05 0.00 0.02 0.00
0.0: 0.12 0.00 0.04 0.02
0.2: 0.14 0.00 0.06 0.01
0.4: 0.28 0.00 0.13 0.01
0.6: 0.25 0.00 0.12 0.01
0.8: 0.25 0.00 0.13 0.01
1.0: 0.38 0.00 0.21 0.01
1.2: 0.35 0.00 0.20 0.01
1.4: 0.40 0.00 0.23 0.01
1.6: 0.44 0.00 0.26 0.01
1.8: 0.48 0.00 0.28 0.02
2.0: 0.45 0.00 0.28 0.01
2.2: 0.45 0.00 0.29 0.01
2.4: 0.52 0.00 0.34 0.01
2.6: 0.51 0.00 0.33 0.02
2.8: 0.42 0.00 0.28 0.02
3.0: 0.38 0.00 0.26 0.01
3.2: 0.35 0.01 0.22 0.02
3.4: 0.36 0.01 0.20 0.03
3.6: 0.30 0.01 0.15 0.02
3.8: 0.28 0.02 0.13 0.02
4.0: 0.31 0.02 0.13 0.02
4.2: 0.36 0.03 0.13 0.02
4.4: 0.46 0.03 0.18 0.02
4.6: 0.45 0.03 0.17 0.03
4.8: 0.48 0.04 0.18 0.02
5.0: 0.46 0.05 0.18 0.01
5.2: 0.45 0.05 0.17 0.01
5.4: 0.41 0.04 0.14 0.01
5.6: 0.34 0.03 0.09 0.01
5.8: 0.27 0.02 0.06 0.00
6.0: 0.20 0.02 0.04 0.00
6.2: 0.19 0.01 0.03 0.00
6.4: 0.27 0.02 0.04 0.00
6.6: 0.28 0.02 0.04 0.01
6.8: 0.29 0.02 0.04 0.01
7.0: 0.26 0.02 0.03 0.01
7.2: 0.27 0.02 0.04 0.01
7.4: 0.29 0.02 0.04 0.01
7.6: 0.28 0.02 0.04 0.01
7.8: 0.35 0.02 0.05 0.01
8.0: 0.35 0.02 0.05 0.01
8.2: 0.29 0.02 0.03 0.01
8.4: 0.26 0.01 0.03 0.01
8.6: 0.29 0.02 0.03 0.01
8.8: 0.31 0.02 0.03 0.01
9.0: 0.26 0.02 0.02 0.01
9.2: 0.26 0.02 0.02 0.01
9.4: 0.28 0.02 0.02 0.01
9.6: 0.28 0.01 0.02 0.01
9.8: 0.34 0.02 0.03 0.01
10.0: 0.32 0.02 0.03 0.01
10.2: 0.29 0.02 0.02 0.01
10.4: 0.30 0.02 0.02 0.01
10.6: 0.31 0.02 0.02 0.01
10.8: 0.33 0.02 0.02 0.01
11.0: 0.32 0.02 0.02 0.01
11.2: 0.31 0.02 0.02 0.01
11.4: 0.32 0.02 0.02 0.01
11.6: 0.35 0.02 0.02 0.01
11.8: 0.33 0.02 0.02 0.01
12.0: 0.29 0.02 0.02 0.01
12.2: 0.30 0.02 0.02 0.01

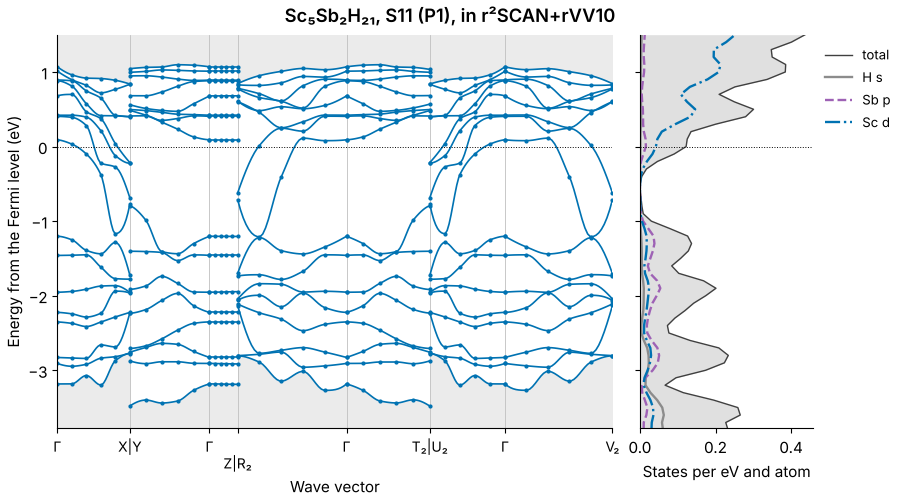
Bands and density of states of S11, in its cell of 56 atoms. It is a metal. Dots are calculated levels and lines join them in order of energy; only 16 bands round the Fermi level were kept, and any others lie in the grey areas.

S151, an ordered state, has 56 atoms in the cell that was calculated.
Relaxed:
P1; a 5.686, b 5.714, c 22.237, α 86.7, β 83.7, γ 78.3
Sc 0.736 0.127 0.327
Sc 0.022 0.822 0.681
Sc 0.661 0.547 0.449
Sc 0.913 0.178 0.570
Sc 0.112 0.655 0.519
Sc 0.245 0.140 0.446
Sc 0.209 0.635 0.364
Sc 0.541 0.797 0.590
Sc 0.359 0.254 0.676
Sc 0.492 0.780 0.749
Sb 0.759 0.024 0.461
Sb 0.242 0.138 0.313
Sb 0.732 0.628 0.317
Sb 0.815 0.402 0.681
H 0.799 0.531 0.535
H 0.536 0.553 0.947
H 0.368 0.757 0.084
H 0.355 0.701 0.055
H 0.902 0.604 0.009
H 0.820 0.818 0.760
H 0.797 0.680 0.165
H 0.844 0.144 0.228
H 0.051 0.420 0.835
H 0.555 0.147 0.593
H 0.340 0.693 0.205
H 0.238 0.642 0.196
H 0.596 0.921 0.671
H 0.258 0.574 0.727
H 0.817 0.720 0.133
H 0.711 0.132 0.228
H 0.036 0.411 0.869
H 0.451 0.594 0.526
H 0.200 0.997 0.727
H 0.214 0.959 0.529
H 0.028 0.494 0.439
H 0.466 0.124 0.754
H 0.209 0.032 0.623
H 0.187 0.308 0.526
H 0.435 0.491 0.945
H 0.953 0.686 0.986
H 0.272 0.607 0.619
H 0.306 0.775 0.440
H 0.392 0.420 0.425
H 0.898 0.836 0.592
H 0.163 0.109 0.952
H 0.695 0.003 0.899
H 0.193 0.221 0.129
H 0.288 0.885 0.843
H 0.187 0.873 0.824
H 0.236 0.194 0.160
H 0.566 0.432 0.807
H 0.679 0.236 0.076
H 0.768 0.156 0.056
H 0.559 0.518 0.833
H 0.729 0.981 0.866
H 0.230 0.062 0.979
Sc has 2 to 9 H at 1.91–2.41 Å (uncounted ones from 2.40); H–H contacts of 0.74–0.77 Å.
By those neighbours, the Sc polyhedra share corners, edges and faces with one another and form isolated groups and sheets; no two Sb share an anion. All the bonds between cations and anions together form isolated groups and sheets.
Volume 12.55 Å³/atom. Energy +19.6 meV/atom above DFT's lowest, where the learned potential had +12.0 above its own lowest of these.
On the final k-mesh, 6×6×2, the largest force is 0.067 eV/Å.
It is a metal, with 0.139 states per eV and atom at the Fermi level, whose weight in the atoms' spheres is 84% Sc d and 8% Sb p.
The relaxation and the bands in r²SCAN+rVV10 took 7172 s on 16 CPU cores (Intel(R) Xeon(R) Processor), not counting earlier runs of it.

S19, an ordered state, has 56 atoms in the cell that was calculated.
Its relaxation, from the learned potential's structure, with the volume in Å³/atom, the pressure in GPa, the largest force in eV/Å and the energy in meV/atom above the last step's:
12.165 +0.71 0.243 +0.54
12.335 +0.47 0.234 +0.37
12.335 -0.07 0.050 -0.39
12.302 -0.15 0.082 -0.43
12.230 -0.18 0.123 -0.42
12.203 -0.13 0.047 -0.50
12.180 -0.11 0.042 -0.53
12.235 -0.14 0.021 -0.52
12.235 -0.24 0.153 +0.20
12.066 +0.03 0.160 +0.22
12.174 -0.07 0.277 +0.42
12.176 -0.13 0.083 +0.02
12.155 -0.14 0.026 0.00
Relaxed:
P1; a 5.947, b 6.528, c 17.625, α 95.7, β 91.3, γ 90.0
Sc 0.825 0.805 0.805
Sc 0.333 0.052 0.793
Sc 0.777 0.718 0.479
Sc 0.850 0.012 0.645
Sc 0.275 0.472 0.493
Sc 0.825 0.306 0.805
Sc 0.328 0.553 0.797
Sc 0.777 0.218 0.480
Sc 0.723 0.511 0.640
Sc 0.281 0.974 0.501
Sb 0.689 0.094 0.944
Sb 0.288 0.758 0.644
Sb 0.684 0.592 0.945
Sb 0.287 0.267 0.644
H 0.327 0.436 0.364
H 0.444 0.716 0.456
H 0.758 0.449 0.413
H 0.817 0.732 0.293
H 0.781 0.749 0.587
H 0.063 0.185 0.218
H 0.998 0.043 0.761
H 0.652 0.542 0.757
H 0.823 0.637 0.266
H 0.394 0.587 0.920
H 0.957 0.982 0.532
H 0.107 0.717 0.457
H 0.707 0.933 0.122
H 0.145 0.261 0.206
H 0.444 0.209 0.456
H 0.808 0.769 0.697
H 0.497 0.308 0.814
H 0.658 0.042 0.756
H 0.651 0.380 0.156
H 0.497 0.808 0.814
H 0.199 0.443 0.364
H 0.345 0.715 0.207
H 0.107 0.208 0.457
H 0.796 0.951 0.414
H 0.575 0.141 0.269
H 0.781 0.245 0.587
H 0.213 0.378 0.033
H 0.160 0.306 0.840
H 0.217 0.878 0.030
H 0.635 0.221 0.295
H 0.401 0.085 0.918
H 0.949 0.480 0.524
H 0.601 0.482 0.529
H 0.653 0.439 0.122
H 0.097 0.366 0.048
H 0.612 0.980 0.526
H 0.807 0.284 0.697
H 0.998 0.549 0.780
H 0.160 0.823 0.840
H 0.742 0.884 0.157
H 0.108 0.866 0.049
H 0.254 0.739 0.234
Sc has 6 to 9 H at 1.89–2.29 Å; Sb has 0 or 1 H at 1.77 Å; H–H contacts of 0.74–0.76 Å.
By those neighbours, the Sc polyhedra share corners, edges and faces with one another and form sheets; no two Sb share an anion. All the bonds between cations and anions together form isolated groups and sheets.

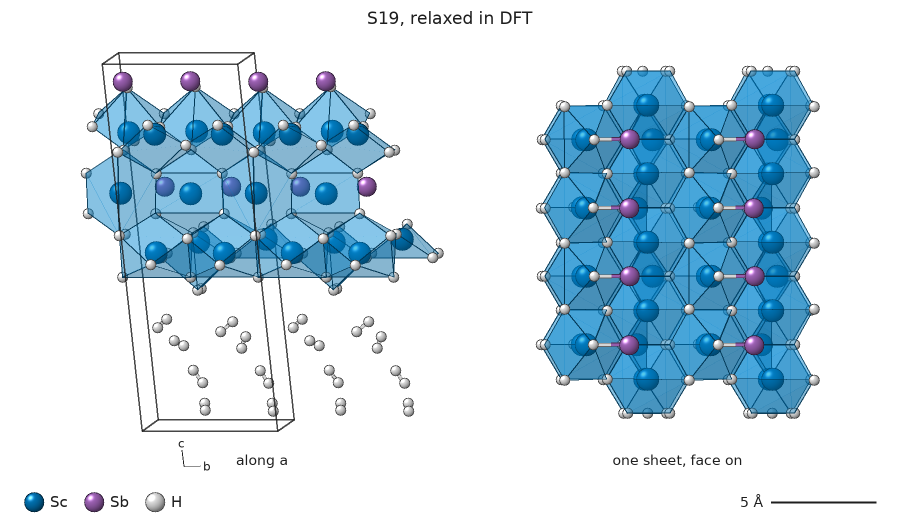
S19, relaxed in DFT, seen along a (left) and as one sheet, face on (right), with its conventional cell outlined. Polyhedra are drawn round Sc.

Volume 12.16 Å³/atom. Energy +9.5 meV/atom above DFT's lowest, where the learned potential had +4.0 above its own lowest of these.
On the final k-mesh, 6×5×2, the largest force is 0.033 eV/Å.
It is a metal, with 0.139 states per eV and atom at the Fermi level, whose weight in the atoms' spheres is 74% Sc d and 16% Sb p.
The relaxation and the bands in r²SCAN+rVV10 took 16224 s on 16 CPU cores (AMD EPYC).
The density of states per eV and atom, smeared by 0.1 eV, against the energy in eV from the Fermi level. An orbital's share counts only what lies in the atoms' spheres. Energies with no states are left out. Columns: total, H s, Sc d, Sb p.
-8.0: 0.06 0.02 0.00 0.00
-7.8: 0.10 0.04 0.00 0.00
-7.6: 0.14 0.06 0.00 0.00
-7.4: 0.14 0.06 0.00 0.00
-7.2: 0.22 0.10 0.00 0.00
-7.0: 0.35 0.16 0.01 0.00
-6.8: 0.40 0.20 0.00 0.00
-6.6: 0.42 0.23 0.00 0.00
-6.4: 0.31 0.17 0.00 0.00
-6.2: 0.19 0.07 0.01 0.00
-6.0: 0.17 0.05 0.01 0.00
-5.8: 0.19 0.05 0.01 0.00
-5.6: 0.21 0.06 0.01 0.00
-5.4: 0.16 0.04 0.01 0.00
-5.2: 0.28 0.07 0.03 0.01
-5.0: 0.27 0.07 0.03 0.01
-4.8: 0.20 0.05 0.02 0.01
-4.6: 0.28 0.07 0.03 0.02
-4.4: 0.24 0.06 0.03 0.02
-4.2: 0.22 0.05 0.03 0.02
-4.0: 0.25 0.06 0.03 0.02
-3.8: 0.23 0.06 0.03 0.01
-3.6: 0.24 0.06 0.03 0.02
-3.4: 0.19 0.05 0.03 0.01
-3.2: 0.09 0.01 0.01 0.01
-3.0: 0.17 0.02 0.02 0.03
-2.8: 0.21 0.02 0.03 0.04
-2.6: 0.16 0.01 0.02 0.03
-2.4: 0.12 0.01 0.02 0.03
-2.2: 0.11 0.01 0.02 0.02
-2.0: 0.16 0.01 0.02 0.04
-1.8: 0.15 0.01 0.02 0.04
-1.6: 0.07 0.00 0.01 0.02
-1.4: 0.12 0.00 0.02 0.03
-1.2: 0.09 0.00 0.01 0.03
-1.0: 0.04 0.00 0.01 0.01
-0.8: 0.01 0.00 0.00 0.00
-0.2: 0.04 0.00 0.02 0.00
0.0: 0.15 0.00 0.06 0.02
0.2: 0.19 0.00 0.09 0.01
0.4: 0.26 0.00 0.13 0.01
0.6: 0.27 0.00 0.14 0.01
0.8: 0.33 0.00 0.17 0.01
1.0: 0.38 0.00 0.21 0.01
1.2: 0.38 0.00 0.21 0.01
1.4: 0.40 0.00 0.23 0.01
1.6: 0.40 0.00 0.24 0.01
1.8: 0.43 0.00 0.26 0.02
2.0: 0.51 0.00 0.32 0.01
2.2: 0.58 0.00 0.38 0.02
2.4: 0.46 0.00 0.30 0.01
2.6: 0.43 0.00 0.28 0.02
2.8: 0.43 0.00 0.28 0.02
3.0: 0.38 0.00 0.25 0.02
3.2: 0.30 0.00 0.19 0.01
3.4: 0.30 0.01 0.17 0.02
3.6: 0.27 0.01 0.13 0.02
3.8: 0.27 0.01 0.12 0.01
4.0: 0.35 0.02 0.14 0.01
4.2: 0.39 0.03 0.15 0.02
4.4: 0.45 0.03 0.17 0.02
4.6: 0.47 0.04 0.17 0.02
4.8: 0.51 0.04 0.18 0.02
5.0: 0.47 0.04 0.17 0.01
5.2: 0.40 0.04 0.13 0.01
5.4: 0.32 0.03 0.09 0.01

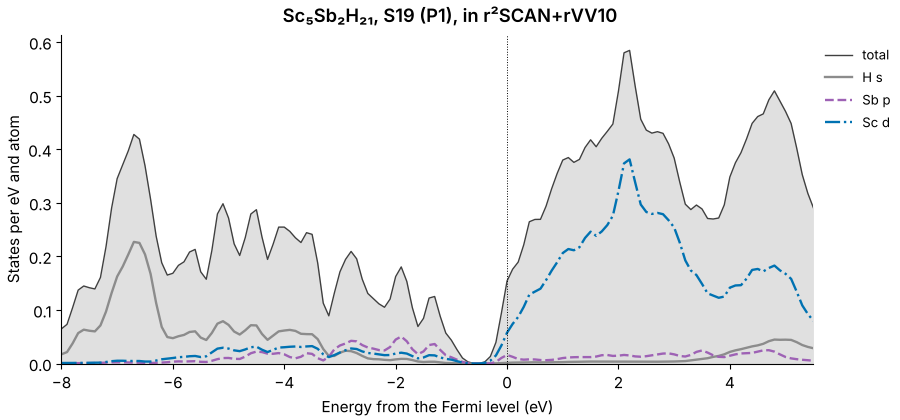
Density of states of S19, smeared by 0.1 eV. It is a metal. No bands along a path were calculated for this cell of 56 atoms.

S2, an ordered state, has 56 atoms in the cell that was calculated.
Its relaxation, from the learned potential's structure, with the volume in Å³/atom, the pressure in GPa, the largest force in eV/Å and the energy in meV/atom above the last step's:
11.462 +0.76 0.271 +1.24
11.623 +0.49 0.269 +1.16
11.565 +0.13 0.117 +0.28
11.514 -0.28 0.433 +0.79
11.506 -0.18 0.057 -0.04
11.393 -0.20 0.073 -0.10
11.334 -0.16 0.091 -0.12
11.268 -0.10 0.083 -0.20
11.281 -0.14 0.100 -0.24
11.245 -0.14 0.071 -0.24
11.245 -0.19 0.080 -0.25
11.224 -0.16 0.050 -0.26
11.160 -0.12 0.051 -0.25
11.209 -0.13 0.069 -0.26
11.224 -0.20 0.143 +0.29
11.064 +0.10 0.150 +0.35
11.189 -0.08 0.033 +0.03
11.235 0.00 0.059 +0.03
11.347 -0.40 0.058 +0.12
11.285 -0.26 0.024 +0.03
11.285 -0.18 0.152 +0.03
11.125 +0.11 0.139 +0.03
11.381 -0.34 0.453 +0.77
11.236 -0.13 0.029 -0.26
11.236 -0.19 0.127 +0.31
11.078 +0.11 0.133 +0.38
11.202 -0.14 0.058 +0.02
11.220 -0.12 0.039 0.00
11.183 -0.11 0.023 0.00
Relaxed:
P1; a 5.955, b 6.551, c 16.260, α 87.1, β 81.3, γ 90.0
Sc 0.918 0.455 0.188
Sc 0.414 0.704 0.194
Sc 0.339 0.664 0.520
Sc 0.937 0.682 0.369
Sc 0.826 0.410 0.545
Sc 0.916 0.954 0.190
Sc 0.413 0.204 0.194
Sc 0.340 0.163 0.520
Sc 0.937 0.183 0.369
Sc 0.827 0.910 0.544
Sb 0.122 0.731 0.035
Sb 0.382 0.433 0.358
Sb 0.121 0.217 0.035
Sb 0.382 0.934 0.358
H 0.874 0.398 0.767
H 0.486 0.908 0.562
H 0.153 0.408 0.563
H 0.213 0.644 0.659
H 0.864 0.425 0.428
H 0.496 0.146 0.804
H 0.732 0.700 0.218
H 0.070 0.199 0.241
H 0.341 0.649 0.660
H 0.400 0.214 0.060
H 0.681 0.667 0.489
H 0.023 0.667 0.488
H 0.087 0.927 0.802
H 0.404 0.160 0.840
H 0.486 0.408 0.562
H 0.882 0.440 0.308
H 0.252 0.956 0.177
H 0.070 0.697 0.241
H 0.218 0.488 0.815
H 0.253 0.456 0.174
H 0.864 0.319 0.737
H 0.563 0.773 0.793
H 0.796 0.150 0.618
H 0.153 0.908 0.563
H 0.219 0.146 0.660
H 0.865 0.925 0.428
H 0.633 0.472 0.936
H 0.606 0.960 0.146
H 0.645 0.967 0.959
H 0.347 0.149 0.659
H 0.401 0.726 0.060
H 0.681 0.167 0.489
H 0.023 0.167 0.488
H 0.193 0.546 0.854
H 0.757 0.497 0.929
H 0.798 0.652 0.617
H 0.882 0.940 0.309
H 0.732 0.202 0.218
H 0.607 0.460 0.145
H 0.980 0.919 0.784
H 0.760 0.987 0.933
H 0.628 0.741 0.753
Sc has 7 to 9 H at 1.87–2.29 Å; Sb has 0 or 1 H at 1.77 Å; H–H contacts of 0.74–0.76 Å.
By those neighbours, the Sc polyhedra share corners, edges and faces with one another and form sheets; no two Sb share an anion. All the bonds between cations and anions together form isolated groups and sheets.

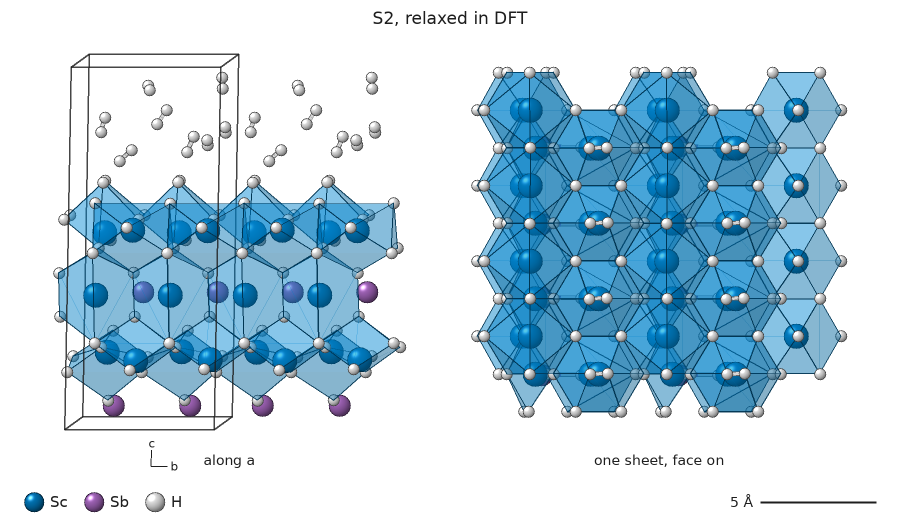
S2, relaxed in DFT, seen along a (left) and as one sheet, face on (right), with its conventional cell outlined. Polyhedra are drawn round Sc.

Volume 11.18 Å³/atom. Energy +3.9 meV/atom above DFT's lowest, where the learned potential had +0.4 above its own lowest of these.
On the final k-mesh, 6×5×2, the largest force is 0.026 eV/Å.
It is a metal, with 0.110 states per eV and atom at the Fermi level, whose weight in the atoms' spheres is 69% Sc d and 21% Sb p.
The relaxation and the bands in r²SCAN+rVV10 took 16805 s on 16 CPU cores (AMD EPYC), not counting earlier runs of it.
The density of states per eV and atom, smeared by 0.1 eV, against the energy in eV from the Fermi level. An orbital's share counts only what lies in the atoms' spheres. Energies with no states are left out. Columns: total, H s, Sc d, Sb p.
-8.0: 0.08 0.03 0.00 0.00
-7.8: 0.15 0.06 0.00 0.00
-7.6: 0.15 0.06 0.00 0.00
-7.4: 0.13 0.06 0.00 0.00
-7.2: 0.20 0.09 0.00 0.00
-7.0: 0.29 0.14 0.00 0.00
-6.8: 0.33 0.17 0.00 0.00
-6.6: 0.32 0.16 0.01 0.00
-6.4: 0.21 0.10 0.00 0.00
-6.2: 0.21 0.09 0.01 0.00
-6.0: 0.22 0.08 0.01 0.00
-5.8: 0.21 0.06 0.01 0.00
-5.6: 0.22 0.06 0.01 0.00
-5.4: 0.17 0.05 0.01 0.00
-5.2: 0.21 0.06 0.02 0.01
-5.0: 0.29 0.08 0.03 0.01
-4.8: 0.23 0.06 0.03 0.01
-4.6: 0.27 0.07 0.03 0.02
-4.4: 0.26 0.06 0.03 0.02
-4.2: 0.21 0.05 0.02 0.02
-4.0: 0.28 0.07 0.03 0.02
-3.8: 0.23 0.06 0.03 0.01
-3.6: 0.27 0.06 0.04 0.02
-3.4: 0.19 0.05 0.03 0.01
-3.2: 0.07 0.01 0.01 0.01
-3.0: 0.18 0.02 0.02 0.03
-2.8: 0.23 0.02 0.03 0.05
-2.6: 0.13 0.01 0.02 0.03
-2.4: 0.08 0.00 0.01 0.02
-2.2: 0.13 0.01 0.02 0.03
-2.0: 0.19 0.01 0.02 0.05
-1.8: 0.14 0.01 0.02 0.04
-1.6: 0.09 0.01 0.01 0.02
-1.4: 0.13 0.01 0.02 0.04
-1.2: 0.11 0.00 0.02 0.03
-1.0: 0.03 0.00 0.00 0.01
-0.8: 0.01 0.00 0.00 0.00
-0.4: 0.01 0.00 0.00 0.00
-0.2: 0.05 0.00 0.02 0.00
0.0: 0.12 0.00 0.04 0.02
0.2: 0.14 0.00 0.06 0.01
0.4: 0.28 0.00 0.14 0.01
0.6: 0.25 0.00 0.12 0.01
0.8: 0.25 0.00 0.13 0.01
1.0: 0.39 0.00 0.21 0.01
1.2: 0.35 0.00 0.19 0.01
1.4: 0.40 0.00 0.23 0.01
1.6: 0.44 0.00 0.26 0.01
1.8: 0.48 0.00 0.28 0.02
2.0: 0.44 0.00 0.28 0.01
2.2: 0.45 0.00 0.29 0.01
2.4: 0.51 0.00 0.34 0.01
2.6: 0.51 0.00 0.33 0.02
2.8: 0.43 0.00 0.28 0.02
3.0: 0.39 0.00 0.26 0.01
3.2: 0.35 0.01 0.22 0.02
3.4: 0.36 0.01 0.20 0.03
3.6: 0.29 0.01 0.15 0.02
3.8: 0.28 0.02 0.13 0.01
4.0: 0.32 0.02 0.13 0.02
4.2: 0.35 0.02 0.13 0.02
4.4: 0.40 0.03 0.16 0.02
4.6: 0.44 0.03 0.17 0.02
4.8: 0.46 0.04 0.18 0.02
5.0: 0.44 0.04 0.17 0.01
5.2: 0.42 0.04 0.15 0.01
5.4: 0.34 0.03 0.12 0.01

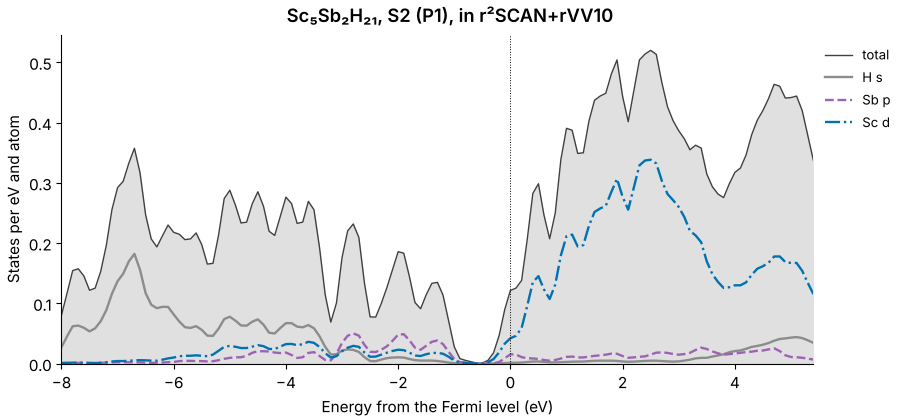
Density of states of S2, smeared by 0.1 eV. It is a metal. No bands along a path were calculated for this cell of 56 atoms.

S3, an ordered state, has 56 atoms in the cell that was calculated.
Its relaxation, from the learned potential's structure, with the volume in Å³/atom, the pressure in GPa, the largest force in eV/Å and the energy in meV/atom above the last step's:
11.811 +0.67 0.817 +10.93
11.989 +0.42 0.814 +10.59
11.918 +0.48 0.379 +8.12
12.034 +0.02 1.302 +9.04
12.020 -0.22 0.276 +7.23
11.990 -0.26 0.364 +7.06
11.953 -0.15 0.228 +7.09
11.894 -0.08 0.176 +7.01
11.899 -0.10 0.460 +6.95
11.907 -0.21 0.183 +6.93
11.882 -0.16 0.063 +6.87
11.856 -0.15 0.105 +6.85
11.861 -0.14 0.079 +6.84
11.892 -0.21 0.056 +6.85
11.857 -0.18 0.060 +6.81
11.863 -0.23 0.028 +6.83
11.863 -0.23 0.468 +0.95
11.686 -0.01 0.466 +0.88
11.704 0.00 0.231 +0.38
11.715 -0.14 0.109 +0.12
11.747 -0.02 0.039 +0.05
11.925 -0.38 0.101 +0.22
11.830 -0.21 0.157 +0.06
11.807 -0.20 0.088 +0.03
11.728 -0.15 0.085 +0.01
11.729 -0.13 0.034 0.00
Relaxed:
P1; a 6.473, b 6.858, c 15.408, α 81.1, β 88.9, γ 76.4
Sc 0.524 0.174 0.636
Sc 0.443 0.529 0.430
Sc 0.600 0.913 0.299
Sc 0.665 0.634 0.597
Sc 0.309 0.053 0.471
Sc 0.024 0.172 0.654
Sc 0.944 0.541 0.396
Sc 0.104 0.923 0.296
Sc 0.156 0.637 0.601
Sc 0.815 0.049 0.471
Sb 0.388 0.806 0.739
Sb 0.284 0.312 0.284
Sb 0.831 0.805 0.742
Sb 0.730 0.308 0.284
H 0.362 0.854 0.373
H 0.581 0.952 0.557
H 0.172 0.523 0.489
H 0.123 0.970 0.146
H 0.651 0.653 0.363
H 0.199 0.963 0.947
H 0.452 0.468 0.574
H 0.952 0.607 0.120
H 0.580 0.978 0.417
H 0.060 0.200 0.798
H 0.208 0.475 0.966
H 0.264 0.176 0.577
H 0.941 0.656 0.074
H 0.718 0.343 0.680
H 0.166 0.063 0.963
H 0.943 0.253 0.791
H 0.516 0.237 0.486
H 0.164 0.526 0.922
H 0.243 0.346 0.680
H 0.374 0.830 0.237
H 0.016 0.044 0.149
H 0.869 0.851 0.381
H 0.084 0.955 0.559
H 0.382 0.747 0.516
H 0.567 0.957 0.147
H 0.179 0.661 0.362
H 0.718 0.894 0.941
H 0.716 0.516 0.487
H 0.446 0.670 0.056
H 0.078 0.002 0.409
H 0.507 0.200 0.839
H 0.779 0.391 0.994
H 0.890 0.745 0.525
H 0.433 0.634 0.104
H 0.955 0.463 0.603
H 0.681 0.950 0.978
H 0.474 0.313 0.824
H 0.012 0.251 0.468
H 0.719 0.356 0.961
H 0.789 0.173 0.578
H 0.899 0.749 0.267
H 0.647 0.021 0.149
Sc has 6 to 9 H at 1.86–2.28 Å (uncounted ones from 2.29); H–H contacts of 0.75–0.76 Å.
By those neighbours, the Sc polyhedra share corners, edges and faces with one another and form sheets; no two Sb share an anion. All the bonds between cations and anions together form isolated groups and sheets.

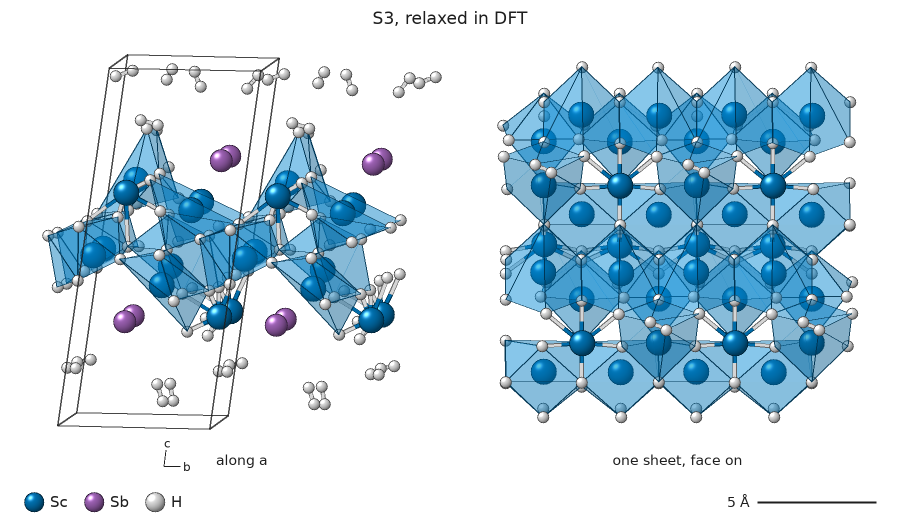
S3, relaxed in DFT, seen along a (left) and as one sheet, face on (right), with its conventional cell outlined. Polyhedra are drawn round Sc where four to nine neighbours enclose it.

Volume 11.73 Å³/atom. Energy +1.8 meV/atom above DFT's lowest, where the learned potential had +0.5 above its own lowest of these.
On the final k-mesh, 4×4×2, the largest force is 0.034 eV/Å.
The gap is 0.29 eV, and the smallest direct one 0.72 eV.
The valence top lies at k = (0.000, 0.500, 0.000) in the calculated cell's axes, and is 55% Sb p, 30% Sc d, 8% Sb s and 4% H s. Its inverse masses along x, y and z are 0.50, -0.03 and 0.04 per electron mass.
The conduction bottom lies at k = (0.500, 0.500, 0.500) in the calculated cell's axes, and is 50% Sc d, 34% Sb p, 7% Sb s and 4% Sb d. Its inverse masses along x, y and z are 9.23, 0.38 and 0.04 per electron mass.
The relaxation and the bands in r²SCAN+rVV10 took 16320 s on 16 CPU cores (AMD EPYC).
In our DFT code, on that code's own k-mesh, r²SCAN without rVV10 gives a gap of 0.81 eV and the hybrid with 12.1% exact exchange 1.35 eV. That share is 1/ε∞, with ε∞ = 8.25 from r²SCAN's linear response for S1, since this one's own ε∞ wasn't calculated. Adding the shift gives 0.82 eV.
The density of states per eV and atom, smeared by 0.1 eV, against the energy in eV from the valence top. An orbital's share counts only what lies in the atoms' spheres. Energies with no states are left out. Columns: total, H s, Sc d, Sb p.
-8.0: 0.16 0.05 0.00 0.00
-7.8: 0.18 0.07 0.00 0.00
-7.6: 0.18 0.07 0.00 0.00
-7.4: 0.22 0.08 0.00 0.00
-7.2: 0.09 0.03 0.00 0.00
-7.0: 0.07 0.01 0.00 0.00
-6.8: 0.08 0.03 0.00 0.00
-6.6: 0.21 0.09 0.00 0.00
-6.4: 0.20 0.09 0.00 0.00
-6.2: 0.22 0.10 0.00 0.00
-6.0: 0.24 0.11 0.00 0.00
-5.8: 0.31 0.16 0.00 0.00
-5.6: 0.36 0.19 0.01 0.00
-5.4: 0.34 0.17 0.01 0.00
-5.2: 0.15 0.05 0.01 0.00
-5.0: 0.15 0.04 0.01 0.00
-4.8: 0.18 0.05 0.01 0.00
-4.6: 0.16 0.04 0.01 0.00
-4.4: 0.21 0.06 0.02 0.00
-4.2: 0.20 0.06 0.02 0.00
-4.0: 0.22 0.06 0.03 0.00
-3.8: 0.23 0.06 0.03 0.00
-3.6: 0.19 0.05 0.03 0.00
-3.4: 0.21 0.05 0.03 0.01
-3.2: 0.23 0.06 0.03 0.01
-3.0: 0.23 0.06 0.03 0.01
-2.8: 0.14 0.03 0.02 0.01
-2.6: 0.14 0.03 0.02 0.01
-2.4: 0.18 0.03 0.02 0.03
-2.2: 0.18 0.03 0.02 0.03
-2.0: 0.10 0.02 0.01 0.01
-1.8: 0.12 0.01 0.01 0.03
-1.6: 0.21 0.01 0.02 0.05
-1.4: 0.17 0.01 0.02 0.04
-1.2: 0.16 0.01 0.02 0.04
-1.0: 0.18 0.01 0.02 0.04
-0.8: 0.22 0.01 0.03 0.05
-0.6: 0.21 0.01 0.03 0.05
-0.4: 0.13 0.00 0.02 0.03
-0.2: 0.11 0.00 0.01 0.03
0.0: 0.08 0.00 0.01 0.02
0.2: 0.02 0.00 0.00 0.00
0.4: 0.04 0.00 0.01 0.01
0.6: 0.04 0.00 0.01 0.01
1.0: 0.04 0.00 0.02 0.00
1.2: 0.18 0.00 0.09 0.01
1.4: 0.24 0.00 0.12 0.01
1.6: 0.24 0.00 0.12 0.01
1.8: 0.31 0.00 0.17 0.01
2.0: 0.37 0.00 0.21 0.01
2.2: 0.40 0.00 0.23 0.01
2.4: 0.43 0.00 0.25 0.01
2.6: 0.37 0.00 0.22 0.01
2.8: 0.42 0.00 0.26 0.01
3.0: 0.46 0.00 0.30 0.01
3.2: 0.51 0.01 0.34 0.01
3.4: 0.54 0.01 0.36 0.01
3.6: 0.54 0.01 0.37 0.01
3.8: 0.47 0.01 0.31 0.02
4.0: 0.42 0.01 0.27 0.02
4.2: 0.31 0.01 0.18 0.01
4.4: 0.25 0.01 0.13 0.02
4.6: 0.31 0.01 0.15 0.02
4.8: 0.32 0.02 0.15 0.02
5.0: 0.32 0.02 0.13 0.01
5.2: 0.35 0.03 0.13 0.01
5.4: 0.35 0.03 0.13 0.01
5.6: 0.40 0.03 0.15 0.01
5.8: 0.46 0.04 0.16 0.02
6.0: 0.41 0.04 0.13 0.02
6.2: 0.35 0.03 0.10 0.02
6.4: 0.30 0.03 0.08 0.01
6.6: 0.27 0.03 0.07 0.01

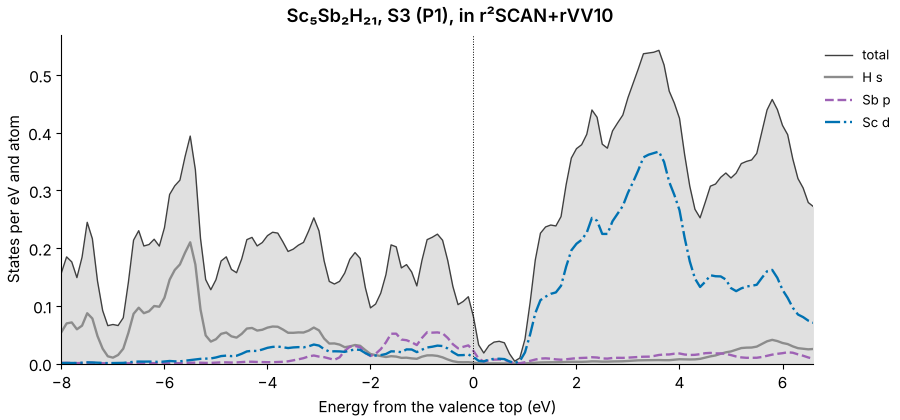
Density of states of S3, smeared by 0.1 eV. The gap on the k-mesh is 0.29 eV. The valence top has most weight on Sb p, and the conduction bottom on Sc d. No bands along a path were calculated for this cell of 56 atoms.

S377, an ordered state, has 56 atoms in the cell that was calculated.
The relaxation didn't finish. Its last structure:
P1; a 5.692, b 5.867, c 22.508, α 88.0, β 83.4, γ 80.4
Sc 0.021 0.494 0.347
Sc 0.794 0.819 0.471
Sc 0.508 0.204 0.569
Sc 0.273 0.748 0.536
Sc 0.029 0.286 0.494
Sc 0.771 0.647 0.607
Sc 0.531 0.380 0.431
Sc 0.272 0.523 0.685
Sc 0.321 0.924 0.390
Sc 0.995 0.100 0.642
Sb 0.778 0.456 0.727
Sb 0.843 0.015 0.352
Sb 0.469 0.000 0.689
Sb 0.512 0.546 0.309
H 0.203 0.080 0.561
H 0.422 0.545 0.004
H 0.467 0.079 0.091
H 0.521 0.045 0.060
H 0.042 0.290 0.036
H 0.303 0.546 0.781
H 0.729 0.094 0.206
H 0.126 0.467 0.250
H 0.926 0.999 0.814
H 0.825 0.312 0.581
H 0.302 0.972 0.207
H 0.193 0.027 0.193
H 0.458 0.536 0.602
H 0.164 0.560 0.781
H 0.754 0.057 0.174
H 0.988 0.477 0.250
H 0.942 0.923 0.841
H 0.713 0.168 0.489
H 0.971 0.606 0.528
H 0.332 0.406 0.509
H 0.110 0.943 0.471
H 0.158 0.374 0.614
H 0.873 0.950 0.565
H 0.477 0.722 0.455
H 0.502 0.483 0.980
H 0.910 0.307 0.044
H 0.086 0.750 0.628
H 0.852 0.497 0.433
H 0.227 0.271 0.411
H 0.571 0.854 0.547
H 0.848 0.950 0.968
H 0.889 0.448 0.876
H 0.541 0.605 0.126
H 0.392 0.241 0.876
H 0.504 0.259 0.858
H 0.575 0.522 0.151
H 0.413 0.725 0.880
H 0.014 0.726 0.089
H 0.086 0.822 0.089
H 0.459 0.798 0.856
H 0.942 0.468 0.904
H 0.757 0.910 0.951
Sc has 3 to 8 H at 1.95–2.38 Å (uncounted ones from 2.41); H–H contacts of 0.74–0.78 Å.
By those neighbours, the Sc polyhedra share corners, edges and faces with one another and form sheets; no two Sb share an anion. All the bonds between cations and anions together form isolated groups and sheets.
Volume 13.14 Å³/atom. Energy +28.3 meV/atom above DFT's lowest, where the learned potential had +17.6 above its own lowest of these.
On the final k-mesh, 6×6×2, the largest force is 0.026 eV/Å.
It is a metal, with 0.105 states per eV and atom at the Fermi level, whose weight in the atoms' spheres is 69% Sc d and 22% Sb p.
The relaxation and the bands in r²SCAN+rVV10 took 9577 s on 16 CPU cores (AMD EPYC), not counting earlier runs of it.

S4, an ordered state, has 56 atoms in the cell that was calculated.
Its relaxation, from the learned potential's structure, with the volume in Å³/atom, the pressure in GPa, the largest force in eV/Å and the energy in meV/atom above the last step's:
11.862 +0.75 0.276 +1.53
12.029 +0.48 0.274 +1.39
12.000 -0.05 0.181 +0.47
11.923 -0.22 0.427 +1.08
11.929 -0.13 0.040 +0.25
11.806 -0.12 0.081 +0.23
11.766 -0.11 0.052 +0.19
11.690 -0.11 0.072 +0.16
11.688 -0.10 0.045 +0.12
11.624 -0.16 0.081 +0.12
11.620 -0.19 0.102 +0.08
11.512 -0.10 0.204 +0.08
11.541 -0.13 0.176 +0.06
11.541 -0.20 0.176 +0.58
11.378 +0.09 0.173 +0.62
11.458 -0.02 0.168 +0.53
11.450 -0.18 0.191 +0.75
11.479 -0.18 0.050 +0.25
11.411 -0.08 0.072 +0.21
11.429 -0.09 0.142 +0.19
11.448 -0.41 0.637 +0.28
11.414 -0.12 0.053 +0.17
11.414 -0.06 0.166 +0.24
11.253 +0.23 0.159 +0.33
11.529 -0.23 0.485 +1.00
11.423 -0.12 0.069 -0.07
11.439 -0.17 0.047 -0.08
11.378 -0.07 0.057 -0.10
11.397 -0.11 0.047 -0.12
11.395 -0.18 0.228 -0.12
11.330 -0.31 0.310 -0.05
11.316 -0.18 0.271 -0.14
11.208 -0.22 0.291 -0.22
11.128 -0.23 0.949 0.00
The relaxation didn't finish. Its last structure:
P1; a 5.957, b 6.588, c 16.080, α 84.4, β 88.4, γ 90.0
Sc 0.974 0.627 0.189
Sc 0.477 0.376 0.195
Sc 0.393 0.298 0.521
Sc 0.869 0.334 0.369
Sc 0.894 0.542 0.544
Sc 0.974 0.127 0.190
Sc 0.476 0.876 0.195
Sc 0.393 0.798 0.521
Sc 0.869 0.834 0.369
Sc 0.894 0.042 0.545
Sb 0.847 0.413 0.036
Sb 0.433 0.586 0.360
Sb 0.847 0.915 0.036
Sb 0.433 0.087 0.360
H 0.663 0.378 0.796
H 0.225 0.038 0.563
H 0.559 0.537 0.564
H 0.445 0.254 0.661
H 0.916 0.570 0.428
H 0.860 0.709 0.815
H 0.146 0.370 0.220
H 0.797 0.865 0.242
H 0.319 0.271 0.661
H 0.556 0.908 0.061
H 0.066 0.305 0.490
H 0.727 0.305 0.489
H 0.457 0.006 0.794
H 0.843 0.733 0.858
H 0.226 0.537 0.563
H 0.953 0.599 0.309
H 0.646 0.130 0.177
H 0.797 0.365 0.242
H 0.133 0.446 0.781
H 0.646 0.630 0.177
H 0.698 0.407 0.751
H 0.049 0.037 0.783
H 0.889 0.774 0.618
H 0.559 0.037 0.565
H 0.444 0.772 0.663
H 0.916 0.070 0.428
H 0.375 0.690 0.940
H 0.307 0.138 0.146
H 0.378 0.176 0.943
H 0.318 0.757 0.663
H 0.557 0.409 0.061
H 0.066 0.805 0.490
H 0.726 0.806 0.489
H 0.243 0.491 0.789
H 0.255 0.686 0.928
H 0.889 0.275 0.618
H 0.952 0.099 0.309
H 0.146 0.870 0.220
H 0.307 0.638 0.146
H 0.577 0.974 0.791
H 0.261 0.205 0.931
H 0.012 0.102 0.745
Sc has 7 to 9 H at 1.86–2.30 Å; Sb has 0 or 1 H at 1.76–1.77 Å; H–H contacts of 0.74–0.76 Å.
By those neighbours, the Sc polyhedra share corners, edges and faces with one another and form sheets; no two Sb share an anion. All the bonds between cations and anions together form isolated groups and sheets.

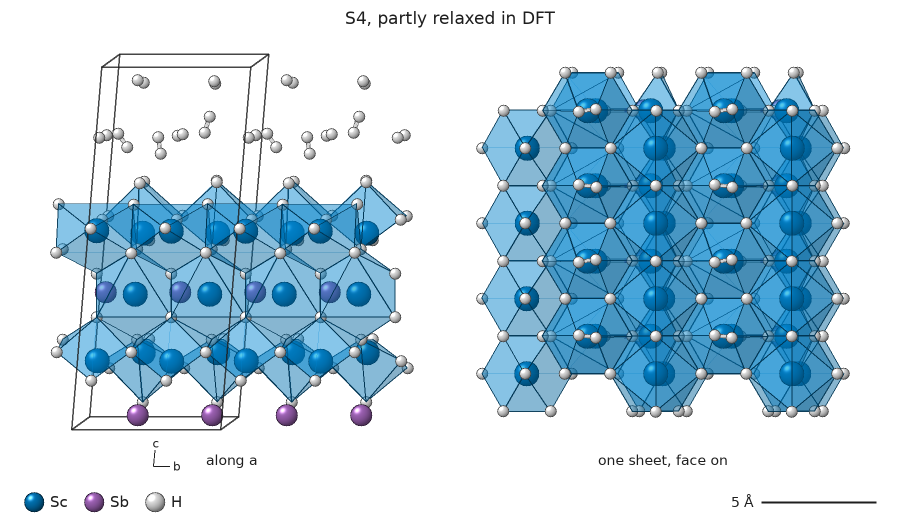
S4, partly relaxed in DFT, seen along a (left) and as one sheet, face on (right), with its conventional cell outlined. Polyhedra are drawn round Sc.

Volume 11.21 Å³/atom. Energy +4.7 meV/atom above DFT's lowest, where the learned potential had +0.8 above its own lowest of these.
On the final k-mesh, 6×5×2, the largest force is 0.292 eV/Å.
It is a metal, with 0.115 states per eV and atom at the Fermi level, whose weight in the atoms' spheres is 68% Sc d and 23% Sb p.
The relaxation and the bands in r²SCAN+rVV10 took 14022 s on 16 CPU cores (AMD EPYC), not counting earlier runs of it.
The density of states per eV and atom, smeared by 0.1 eV, against the energy in eV from the Fermi level. An orbital's share counts only what lies in the atoms' spheres. Energies with no states are left out. Columns: total, H s, Sc d, Sb p.
-8.0: 0.08 0.03 0.00 0.00
-7.8: 0.15 0.06 0.00 0.00
-7.6: 0.15 0.06 0.00 0.00
-7.4: 0.12 0.06 0.00 0.00
-7.2: 0.17 0.08 0.00 0.00
-7.0: 0.26 0.12 0.00 0.00
-6.8: 0.29 0.14 0.00 0.00
-6.6: 0.34 0.17 0.01 0.00
-6.4: 0.23 0.11 0.01 0.00
-6.2: 0.22 0.10 0.01 0.00
-6.0: 0.24 0.10 0.01 0.00
-5.8: 0.21 0.07 0.01 0.00
-5.6: 0.22 0.06 0.01 0.00
-5.4: 0.17 0.05 0.01 0.00
-5.2: 0.18 0.05 0.02 0.00
-5.0: 0.29 0.08 0.03 0.01
-4.8: 0.24 0.06 0.03 0.01
-4.6: 0.25 0.07 0.03 0.02
-4.4: 0.29 0.07 0.03 0.02
-4.2: 0.21 0.05 0.02 0.02
-4.0: 0.27 0.06 0.03 0.02
-3.8: 0.24 0.06 0.03 0.01
-3.6: 0.25 0.06 0.03 0.01
-3.4: 0.22 0.05 0.03 0.02
-3.2: 0.09 0.02 0.01 0.01
-3.0: 0.16 0.02 0.02 0.03
-2.8: 0.20 0.02 0.03 0.04
-2.6: 0.17 0.02 0.02 0.04
-2.4: 0.08 0.00 0.01 0.02
-2.2: 0.12 0.01 0.02 0.03
-2.0: 0.16 0.01 0.02 0.04
-1.8: 0.19 0.01 0.02 0.05
-1.6: 0.08 0.01 0.01 0.02
-1.4: 0.14 0.00 0.02 0.04
-1.2: 0.14 0.00 0.02 0.04
-1.0: 0.02 0.00 0.00 0.01
-0.8: 0.01 0.00 0.00 0.00
-0.2: 0.04 0.00 0.02 0.00
0.0: 0.13 0.00 0.05 0.02
0.2: 0.12 0.00 0.05 0.01
0.4: 0.27 0.00 0.13 0.01
0.6: 0.26 0.00 0.13 0.01
0.8: 0.25 0.00 0.13 0.01
1.0: 0.40 0.00 0.21 0.01
1.2: 0.34 0.00 0.19 0.01
1.4: 0.40 0.00 0.23 0.01
1.6: 0.44 0.00 0.26 0.01
1.8: 0.48 0.00 0.29 0.02
2.0: 0.45 0.00 0.28 0.01
2.2: 0.44 0.00 0.28 0.01
2.4: 0.52 0.00 0.34 0.01
2.6: 0.52 0.00 0.34 0.02
2.8: 0.44 0.00 0.29 0.02
3.0: 0.37 0.00 0.25 0.01
3.2: 0.34 0.01 0.22 0.02
3.4: 0.37 0.01 0.21 0.03
3.6: 0.29 0.01 0.15 0.02
3.8: 0.27 0.01 0.13 0.02
4.0: 0.30 0.02 0.13 0.02
4.2: 0.34 0.02 0.13 0.02
4.4: 0.42 0.03 0.16 0.02
4.6: 0.45 0.03 0.17 0.03
4.8: 0.46 0.04 0.18 0.02
5.0: 0.41 0.04 0.16 0.01
5.2: 0.41 0.04 0.15 0.01
5.4: 0.39 0.04 0.12 0.01

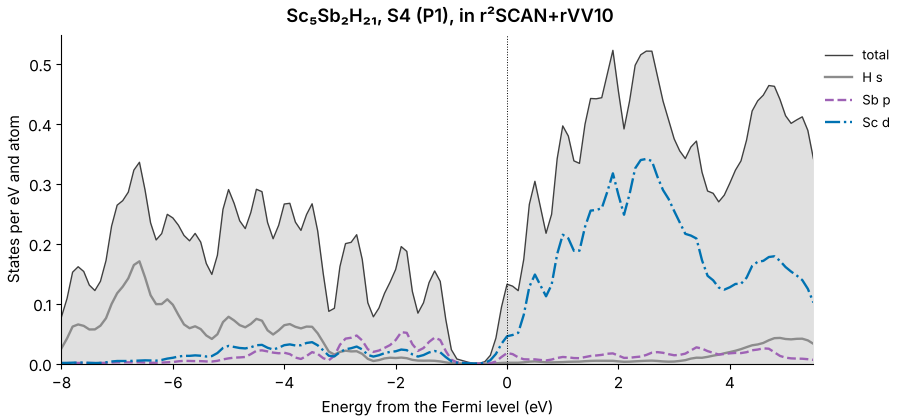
Density of states of S4, smeared by 0.1 eV. It is a metal. No bands along a path were calculated for this cell of 56 atoms.

S5, an ordered state, has 56 atoms in the cell that was calculated.
Its relaxation, from the learned potential's structure, with the volume in Å³/atom, the pressure in GPa, the largest force in eV/Å and the energy in meV/atom above the last step's:
11.552 +0.64 0.335 -1.06
11.716 +0.38 0.348 -1.11
11.782 -0.12 0.206 -1.81
11.681 -0.24 0.099 -2.14
11.631 -0.08 0.065 -2.30
11.617 -0.12 0.177 -2.28
11.600 -0.17 0.099 -2.30
11.554 -0.15 0.073 -2.37
11.532 -0.13 0.021 -2.39
11.532 -0.11 0.129 +0.26
11.375 +0.18 0.142 +0.37
11.478 -0.01 0.172 +0.23
11.527 -0.17 0.095 +0.10
11.475 -0.11 0.065 +0.06
11.444 -0.08 0.063 +0.04
11.454 -0.11 0.042 +0.01
11.485 -0.18 0.039 0.00
Relaxed:
P1; a 5.901, b 6.380, c 17.347, α 94.4, β 98.9, γ 90.2
Sc 0.020 0.509 0.192
Sc 0.464 0.270 0.126
Sc 0.662 0.336 0.521
Sc 0.020 0.299 0.362
Sc 0.166 0.588 0.529
Sc 0.016 0.018 0.185
Sc 0.540 0.767 0.202
Sc 0.660 0.837 0.526
Sc 0.165 0.801 0.353
Sc 0.166 0.086 0.529
Sb 0.919 0.264 0.040
Sb 0.604 0.564 0.370
Sb 0.739 0.678 0.053
Sb 0.604 0.044 0.368
H 0.253 0.626 0.764
H 0.187 0.351 0.599
H 0.855 0.590 0.563
H 0.787 0.384 0.657
H 0.112 0.569 0.418
H 0.536 0.941 0.852
H 0.226 0.779 0.238
H 0.884 0.778 0.242
H 0.664 0.352 0.658
H 0.100 0.802 0.940
H 0.321 0.327 0.483
H 0.963 0.326 0.480
H 0.964 0.056 0.810
H 0.615 0.908 0.887
H 0.505 0.590 0.561
H 0.101 0.524 0.303
H 0.671 0.034 0.175
H 0.668 0.482 0.196
H 0.815 0.484 0.850
H 0.912 0.269 0.243
H 0.245 0.682 0.728
H 0.470 0.188 0.757
H 0.239 0.853 0.601
H 0.855 0.097 0.563
H 0.786 0.867 0.662
H 0.113 0.056 0.417
H 0.400 0.420 0.895
H 0.313 0.968 0.137
H 0.470 0.135 0.008
H 0.658 0.853 0.661
H 0.249 0.265 0.207
H 0.321 0.827 0.480
H 0.968 0.830 0.495
H 0.777 0.538 0.814
H 0.291 0.362 0.878
H 0.506 0.099 0.561
H 0.098 0.051 0.299
H 0.319 0.546 0.147
H 0.205 0.799 0.921
H 0.023 0.103 0.781
H 0.338 0.151 0.007
H 0.395 0.154 0.719
Sc has 6 to 9 H at 1.90–2.36 Å (uncounted ones from 2.34); Sb has 0 or 4 H at 2.72–3.22 Å (uncounted ones from 2.95); H–H contacts of 0.74–0.78 Å.
By those neighbours, the Sc polyhedra share corners, edges and faces with one another and form sheets; no two Sb share an anion. All the bonds between cations and anions together form isolated groups and sheets.

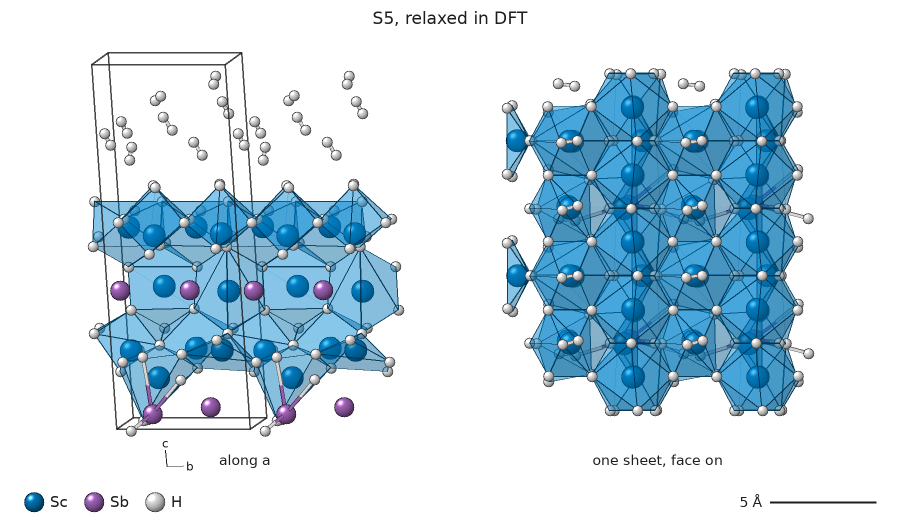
S5, relaxed in DFT, seen along a (left) and as one sheet, face on (right), with its conventional cell outlined. Polyhedra are drawn round Sc.

Volume 11.49 Å³/atom. Energy +6.7 meV/atom above DFT's lowest, where the learned potential had +1.3 above its own lowest of these.
On the final k-mesh, 6×5×2, the largest force is 0.036 eV/Å.
It is a metal, with 0.086 states per eV and atom at the Fermi level, whose weight in the atoms' spheres is 50% Sb p, 37% Sc d, 4% Sb s and 4% H s.
The relaxation and the bands in r²SCAN+rVV10 took 17343 s on 16 CPU cores (AMD EPYC).
The density of states per eV and atom, smeared by 0.1 eV, against the energy in eV from the Fermi level. An orbital's share counts only what lies in the atoms' spheres. Energies with no states are left out. Columns: total, H s, Sc d, Sb p.
-8.0: 0.15 0.06 0.00 0.00
-7.8: 0.10 0.03 0.00 0.00
-7.6: 0.12 0.03 0.00 0.00
-7.4: 0.11 0.03 0.00 0.00
-7.2: 0.16 0.05 0.00 0.00
-7.0: 0.18 0.07 0.00 0.00
-6.8: 0.10 0.04 0.00 0.00
-6.6: 0.15 0.07 0.00 0.00
-6.4: 0.29 0.13 0.00 0.00
-6.2: 0.31 0.15 0.01 0.00
-6.0: 0.36 0.18 0.01 0.00
-5.8: 0.26 0.13 0.01 0.00
-5.6: 0.24 0.11 0.01 0.00
-5.4: 0.21 0.08 0.01 0.00
-5.2: 0.18 0.05 0.01 0.00
-5.0: 0.23 0.07 0.02 0.00
-4.8: 0.19 0.05 0.02 0.00
-4.6: 0.24 0.07 0.03 0.00
-4.4: 0.24 0.07 0.03 0.00
-4.2: 0.25 0.07 0.03 0.01
-4.0: 0.17 0.05 0.02 0.01
-3.8: 0.19 0.05 0.03 0.01
-3.6: 0.21 0.05 0.03 0.01
-3.4: 0.25 0.06 0.03 0.01
-3.2: 0.21 0.05 0.03 0.01
-3.0: 0.18 0.05 0.03 0.01
-2.8: 0.12 0.03 0.02 0.00
-2.6: 0.08 0.02 0.01 0.01
-2.4: 0.14 0.02 0.02 0.03
-2.2: 0.11 0.01 0.01 0.02
-2.0: 0.19 0.01 0.02 0.05
-1.8: 0.16 0.01 0.02 0.04
-1.6: 0.21 0.01 0.03 0.06
-1.4: 0.19 0.01 0.02 0.05
-1.2: 0.20 0.01 0.02 0.05
-1.0: 0.13 0.01 0.02 0.03
-0.8: 0.07 0.00 0.01 0.02
-0.6: 0.13 0.00 0.02 0.03
-0.4: 0.06 0.00 0.01 0.02
-0.2: 0.09 0.00 0.01 0.02
0.0: 0.10 0.00 0.02 0.02
0.2: 0.03 0.00 0.01 0.01
0.4: 0.01 0.00 0.00 0.00
0.6: 0.07 0.00 0.04 0.00
0.8: 0.15 0.00 0.08 0.00
1.0: 0.22 0.00 0.11 0.01
1.2: 0.27 0.00 0.14 0.01
1.4: 0.32 0.00 0.17 0.01
1.6: 0.36 0.00 0.20 0.01
1.8: 0.41 0.00 0.23 0.01
2.0: 0.42 0.00 0.25 0.01
2.2: 0.43 0.00 0.26 0.01
2.4: 0.42 0.00 0.26 0.01
2.6: 0.52 0.00 0.33 0.01
2.8: 0.58 0.01 0.38 0.01
3.0: 0.43 0.00 0.28 0.01
3.2: 0.44 0.00 0.29 0.02
3.4: 0.44 0.00 0.29 0.02
3.6: 0.42 0.00 0.28 0.02
3.8: 0.32 0.00 0.20 0.02
4.0: 0.24 0.01 0.13 0.02
4.2: 0.31 0.01 0.15 0.03
4.4: 0.29 0.01 0.12 0.02
4.6: 0.32 0.02 0.13 0.02
4.8: 0.38 0.03 0.16 0.01
5.0: 0.39 0.03 0.16 0.01
5.2: 0.41 0.04 0.16 0.01
5.4: 0.39 0.04 0.14 0.01
5.6: 0.40 0.04 0.14 0.01
5.8: 0.43 0.04 0.13 0.01
6.0: 0.35 0.03 0.10 0.01
6.2: 0.28 0.03 0.07 0.01

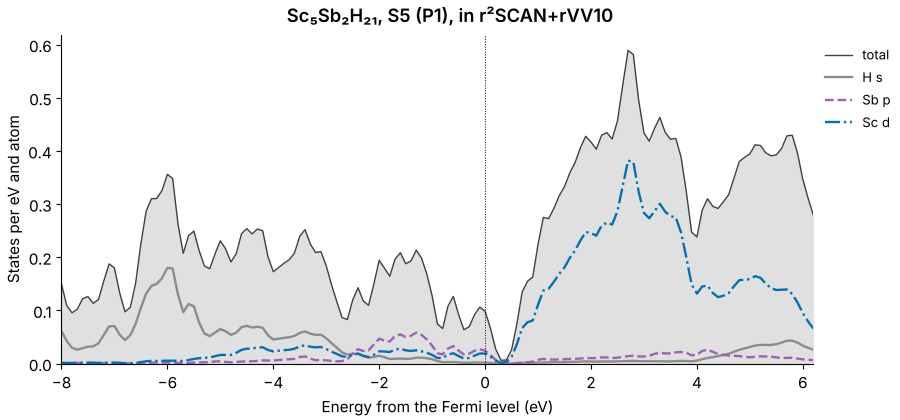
Density of states of S5, smeared by 0.1 eV. It is a metal. No bands along a path were calculated for this cell of 56 atoms.

S6, an ordered state, has 56 atoms in the cell that was calculated.
Its relaxation, from the learned potential's structure, with the volume in Å³/atom, the pressure in GPa, the largest force in eV/Å and the energy in meV/atom above the last step's:
10.653 +0.69 0.198 +3.67
10.868 +0.05 0.207 +3.72
10.797 -0.30 0.115 +2.81
10.801 -0.30 0.140 +2.62
10.784 -0.10 0.079 +2.56
10.772 -0.08 0.048 +2.51
10.792 -0.14 0.124 +2.49
10.804 -0.14 0.079 +2.48
10.802 -0.20 0.050 +2.48
10.780 -0.16 0.089 +2.48
10.765 -0.11 0.030 +2.49
10.765 -0.10 0.353 +0.71
10.551 +0.57 0.375 +1.19
10.764 -0.12 0.144 +0.19
10.769 -0.18 0.028 0.00
Relaxed:
P1; a 3.327, b 13.427, c 13.616, α 92.6, β 96.9, γ 90.0
Sc 0.530 0.014 0.162
Sc 0.350 0.030 0.801
Sc 0.950 0.142 0.001
Sc 0.921 0.870 0.943
Sc 0.142 0.031 0.384
Sc 0.367 0.299 0.834
Sc 0.060 0.806 0.223
Sc 0.747 0.978 0.592
Sc 0.468 0.680 0.038
Sc 0.928 0.478 0.957
Sb 0.873 0.669 0.847
Sb 0.654 0.844 0.405
Sb 0.796 0.178 0.690
Sb 0.478 0.320 0.059
H 0.535 0.872 0.173
H 0.400 0.155 0.899
H 0.598 0.076 0.301
H 0.826 0.958 0.753
H 0.448 0.540 0.999
H 0.539 0.722 0.186
H 0.784 0.832 0.668
H 0.682 0.067 0.461
H 0.447 0.823 0.996
H 0.468 0.078 0.037
H 0.984 0.965 0.071
H 0.899 0.024 0.899
H 0.610 0.305 0.330
H 0.232 0.689 0.566
H 0.315 0.421 0.726
H 0.112 0.644 0.269
H 0.984 0.771 0.072
H 0.386 0.444 0.873
H 0.213 0.008 0.523
H 0.284 0.962 0.667
H 0.666 0.623 0.446
H 0.046 0.190 0.432
H 0.547 0.490 0.215
H 0.752 0.505 0.600
H 0.143 0.450 0.417
H 0.675 0.357 0.492
H 0.258 0.676 0.619
H 0.565 0.288 0.276
H 0.076 0.670 0.317
H 0.295 0.375 0.690
H 0.757 0.815 0.613
H 0.986 0.600 0.075
H 0.872 0.367 0.844
H 0.068 0.965 0.239
H 0.382 0.903 0.865
H 0.024 0.107 0.149
H 0.247 0.197 0.412
H 0.652 0.569 0.429
H 0.775 0.537 0.647
H 0.584 0.522 0.262
H 0.126 0.432 0.364
H 0.700 0.321 0.533
Sc has 6 to 9 H at 1.90–2.30 Å; H–H contacts of 0.74–0.77 Å.
By those neighbours, the Sc polyhedra share corners, edges and faces with one another and form a three-dimensional network; no two Sb share an anion. All the bonds between cations and anions together form isolated groups and a three-dimensional network.

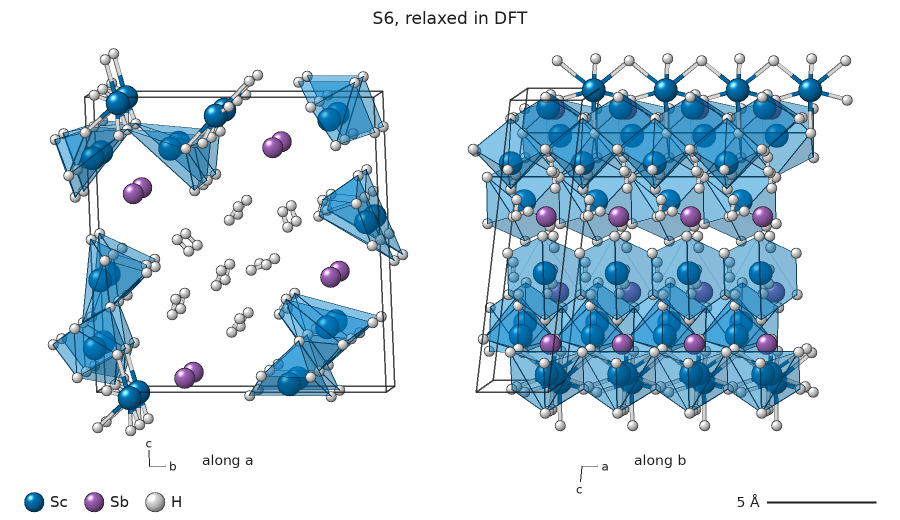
S6, relaxed in DFT, seen along a (left) and along b (right), with its conventional cell outlined. Polyhedra are drawn round Sc where four to nine neighbours enclose it.

Volume 10.77 Å³/atom. Energy +2.8 meV/atom above DFT's lowest, where the learned potential had +1.4 above its own lowest of these.
On the final k-mesh, 10×3×3, the largest force is 0.028 eV/Å.
It is a metal, with 0.097 states per eV and atom at the Fermi level, whose weight in the atoms' spheres is 78% Sc d and 14% Sb p.
The relaxation and the bands in r²SCAN+rVV10 took 24841 s on 16 CPU cores (Intel(R) Xeon(R) Processor).
The density of states per eV and atom, smeared by 0.1 eV, against the energy in eV from the Fermi level. An orbital's share counts only what lies in the atoms' spheres. Energies with no states are left out. Columns: total, H s, Sc d, Sb p.
-8.0: 0.09 0.04 0.00 0.00
-7.8: 0.12 0.04 0.00 0.00
-7.6: 0.12 0.05 0.00 0.00
-7.4: 0.13 0.06 0.00 0.00
-7.2: 0.18 0.08 0.00 0.00
-7.0: 0.26 0.12 0.00 0.00
-6.8: 0.23 0.12 0.00 0.00
-6.6: 0.25 0.13 0.00 0.00
-6.4: 0.22 0.10 0.01 0.00
-6.2: 0.29 0.14 0.01 0.00
-6.0: 0.24 0.11 0.01 0.00
-5.8: 0.18 0.06 0.01 0.00
-5.6: 0.19 0.06 0.01 0.00
-5.4: 0.17 0.05 0.01 0.00
-5.2: 0.21 0.06 0.02 0.00
-5.0: 0.23 0.07 0.02 0.00
-4.8: 0.23 0.07 0.03 0.00
-4.6: 0.21 0.06 0.03 0.00
-4.4: 0.23 0.06 0.03 0.00
-4.2: 0.20 0.05 0.03 0.01
-4.0: 0.18 0.04 0.02 0.01
-3.8: 0.18 0.04 0.02 0.01
-3.6: 0.15 0.03 0.02 0.01
-3.4: 0.15 0.03 0.02 0.02
-3.2: 0.05 0.01 0.01 0.01
-3.0: 0.10 0.02 0.02 0.01
-2.8: 0.12 0.02 0.02 0.02
-2.6: 0.11 0.01 0.01 0.03
-2.4: 0.20 0.01 0.03 0.05
-2.2: 0.26 0.01 0.03 0.06
-2.0: 0.23 0.01 0.03 0.06
-1.8: 0.24 0.01 0.03 0.06
-1.6: 0.22 0.01 0.03 0.06
-1.4: 0.16 0.01 0.02 0.04
-1.2: 0.08 0.00 0.01 0.02
-1.0: 0.09 0.00 0.01 0.03
-0.8: 0.08 0.00 0.01 0.02
-0.6: 0.04 0.00 0.01 0.01
-0.4: 0.01 0.00 0.00 0.00
-0.2: 0.03 0.00 0.01 0.00
0.0: 0.10 0.00 0.04 0.01
0.2: 0.15 0.00 0.06 0.01
0.4: 0.25 0.00 0.11 0.01
0.6: 0.19 0.00 0.09 0.01
0.8: 0.21 0.00 0.11 0.01
1.0: 0.31 0.00 0.17 0.01
1.2: 0.32 0.00 0.18 0.01
1.4: 0.32 0.00 0.18 0.01
1.6: 0.38 0.00 0.22 0.01
1.8: 0.44 0.00 0.27 0.01
2.0: 0.47 0.00 0.29 0.01
2.2: 0.49 0.01 0.32 0.01
2.4: 0.52 0.01 0.34 0.01
2.6: 0.53 0.01 0.35 0.01
2.8: 0.46 0.01 0.31 0.01
3.0: 0.43 0.01 0.28 0.01
3.2: 0.39 0.01 0.25 0.01
3.4: 0.35 0.01 0.22 0.01
3.6: 0.31 0.01 0.17 0.02
3.8: 0.32 0.01 0.17 0.02
4.0: 0.31 0.02 0.15 0.02
4.2: 0.31 0.02 0.13 0.02
4.4: 0.34 0.02 0.14 0.02
4.6: 0.37 0.03 0.16 0.02
4.8: 0.41 0.04 0.16 0.01
5.0: 0.42 0.04 0.16 0.02
5.2: 0.40 0.03 0.14 0.02
5.4: 0.32 0.03 0.10 0.01
5.6: 0.30 0.03 0.09 0.01

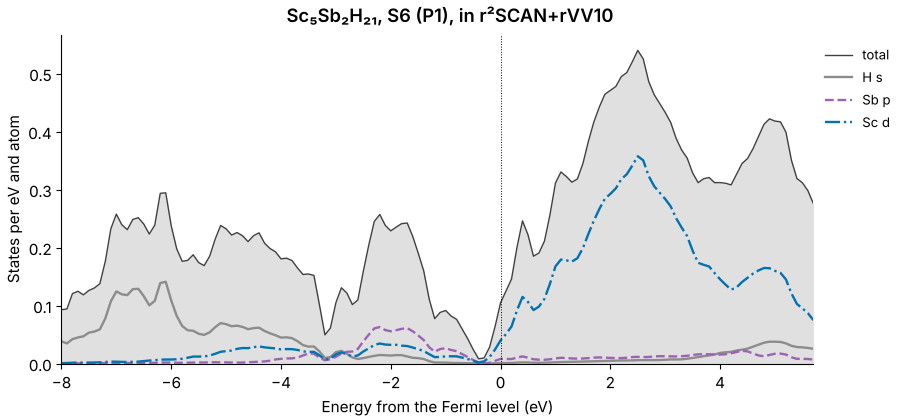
Density of states of S6, smeared by 0.1 eV. It is a metal. No bands along a path were calculated for this cell of 56 atoms.

S7, an ordered state, has 56 atoms in the cell that was calculated.
Its relaxation, from the learned potential's structure, with the volume in Å³/atom, the pressure in GPa, the largest force in eV/Å and the energy in meV/atom above the last step's:
11.837 +0.62 0.334 +2.01
12.006 +0.37 0.341 +1.91
12.013 -0.06 0.154 +1.15
12.038 -0.42 0.196 +1.18
11.956 -0.17 0.577 +1.05
11.902 -0.18 0.166 +1.15
11.952 -0.15 0.109 +0.80
11.902 -0.08 0.127 +0.79
11.901 -0.15 0.061 +0.66
11.869 -0.14 0.040 +0.63
11.869 -0.11 0.122 +3.31
11.703 +0.17 0.135 +3.40
11.843 -0.13 0.114 +3.23
11.804 -0.09 0.071 +3.14
11.810 -0.12 0.138 +3.17
11.812 -0.15 0.077 +3.09
11.777 -0.14 0.154 +3.10
11.772 -0.13 0.043 +2.98
11.772 -0.15 0.152 +0.76
11.615 +0.12 0.157 +0.83
11.880 -0.38 0.426 +1.44
11.688 -0.04 0.130 +0.65
11.778 -0.17 0.203 +0.64
11.757 -0.16 0.433 +0.67
11.884 -0.38 0.193 +0.90
11.760 -0.16 0.191 +0.40
11.769 -0.14 0.084 +0.38
11.742 -0.12 0.062 +0.33
11.737 -0.17 0.075 +0.30
11.675 -0.32 0.302 +0.37
11.706 -0.20 0.159 +0.26
11.652 -0.27 0.142 +0.23
11.654 -0.20 0.216 +0.17
11.647 -0.18 0.195 +0.14
11.615 -0.15 0.216 +0.11
11.560 -0.10 0.292 +0.08
11.524 -0.16 0.474 +0.10
11.537 -0.16 0.112 +0.02
11.514 -0.13 0.188 +0.01
11.478 -0.14 0.379 +0.08
11.498 -0.12 0.147 0.00
The relaxation didn't finish. Its last structure:
P1; a 5.908, b 6.369, c 17.459, α 83.6, β 80.5, γ 89.8
Sc 0.587 0.079 0.806
Sc 0.029 0.288 0.871
Sc 0.738 0.676 0.470
Sc 0.594 0.377 0.636
Sc 0.231 0.422 0.479
Sc 0.583 0.568 0.812
Sc 0.108 0.828 0.794
Sc 0.738 0.174 0.470
Sc 0.737 0.871 0.644
Sc 0.233 0.923 0.475
Sb 0.483 0.247 0.958
Sb 0.173 0.119 0.629
Sb 0.303 0.837 0.945
Sb 0.171 0.629 0.630
H 0.348 0.459 0.341
H 0.078 0.681 0.440
H 0.765 0.447 0.399
H 0.761 0.743 0.233
H 0.684 0.135 0.581
H 0.190 0.442 0.117
H 0.793 0.833 0.760
H 0.452 0.836 0.757
H 0.773 0.679 0.271
H 0.670 0.614 0.076
H 0.891 0.909 0.520
H 0.540 0.914 0.504
H 0.019 0.212 0.244
H 0.100 0.501 0.141
H 0.535 0.410 0.519
H 0.667 0.120 0.695
H 0.238 0.546 0.822
H 0.236 0.108 0.803
H 0.937 0.044 0.115
H 0.480 0.345 0.756
H 0.220 0.476 0.343
H 0.257 0.992 0.339
H 0.426 0.190 0.437
H 0.811 0.946 0.399
H 0.595 0.286 0.219
H 0.683 0.649 0.581
H 0.345 0.889 0.142
H 0.880 0.593 0.859
H 0.034 0.364 0.988
H 0.487 0.302 0.203
H 0.816 0.332 0.791
H 0.888 0.411 0.516
H 0.078 0.187 0.439
H 0.818 0.060 0.106
H 0.315 0.887 0.185
H 0.426 0.681 0.437
H 0.665 0.593 0.699
H 0.886 0.021 0.851
H 0.776 0.680 0.064
H 0.956 0.154 0.281
H 0.902 0.350 0.989
H 0.365 0.928 0.341
Sc has 6 to 9 H at 1.90–2.38 Å (uncounted ones from 2.36); Sb has 0 or 4 H at 2.71–3.24 Å (uncounted ones from 2.94); H–H contacts of 0.74–0.78 Å.
By those neighbours, the Sc polyhedra share corners, edges and faces with one another and form sheets; no two Sb share an anion. All the bonds between cations and anions together form isolated groups and sheets.

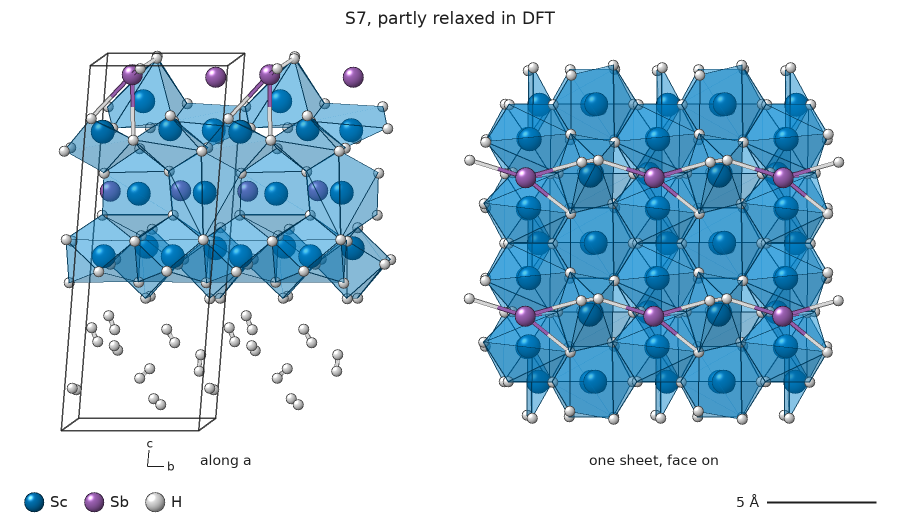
S7, partly relaxed in DFT, seen along a (left) and as one sheet, face on (right), with its conventional cell outlined. Polyhedra are drawn round Sc.

Volume 11.50 Å³/atom. Energy +6.9 meV/atom above DFT's lowest, where the learned potential had +1.6 above its own lowest of these.
On the final k-mesh, 6×5×2, the largest force is 0.150 eV/Å.
It is a metal, with 0.088 states per eV and atom at the Fermi level, whose weight in the atoms' spheres is 50% Sb p, 37% Sc d, 4% Sb s and 4% H s.
The relaxation and the bands in r²SCAN+rVV10 took 22621 s on 16 CPU cores (AMD EPYC), not counting earlier runs of it.
The density of states per eV and atom, smeared by 0.1 eV, against the energy in eV from the Fermi level. An orbital's share counts only what lies in the atoms' spheres. Energies with no states are left out. Columns: total, H s, Sc d, Sb p.
-8.0: 0.14 0.06 0.00 0.00
-7.8: 0.11 0.04 0.00 0.00
-7.6: 0.12 0.03 0.00 0.00
-7.4: 0.11 0.03 0.00 0.00
-7.2: 0.17 0.06 0.00 0.00
-7.0: 0.17 0.07 0.00 0.00
-6.8: 0.10 0.05 0.00 0.00
-6.6: 0.17 0.08 0.00 0.00
-6.4: 0.30 0.14 0.00 0.00
-6.2: 0.33 0.17 0.01 0.00
-6.0: 0.37 0.19 0.01 0.00
-5.8: 0.23 0.11 0.01 0.00
-5.6: 0.24 0.11 0.01 0.00
-5.4: 0.19 0.06 0.01 0.00
-5.2: 0.18 0.05 0.01 0.00
-5.0: 0.23 0.07 0.02 0.00
-4.8: 0.18 0.05 0.02 0.00
-4.6: 0.25 0.07 0.03 0.00
-4.4: 0.24 0.07 0.03 0.00
-4.2: 0.25 0.07 0.03 0.01
-4.0: 0.16 0.04 0.02 0.01
-3.8: 0.19 0.05 0.03 0.01
-3.6: 0.21 0.05 0.03 0.01
-3.4: 0.26 0.06 0.04 0.01
-3.2: 0.21 0.05 0.03 0.01
-3.0: 0.18 0.05 0.03 0.01
-2.8: 0.11 0.03 0.02 0.00
-2.6: 0.08 0.02 0.01 0.01
-2.4: 0.14 0.02 0.02 0.03
-2.2: 0.12 0.01 0.01 0.03
-2.0: 0.20 0.01 0.02 0.05
-1.8: 0.17 0.01 0.02 0.04
-1.6: 0.21 0.01 0.03 0.05
-1.4: 0.20 0.01 0.02 0.05
-1.2: 0.20 0.01 0.02 0.05
-1.0: 0.12 0.01 0.02 0.03
-0.8: 0.07 0.00 0.01 0.02
-0.6: 0.12 0.00 0.02 0.03
-0.4: 0.06 0.00 0.01 0.02
-0.2: 0.09 0.00 0.01 0.02
0.0: 0.10 0.00 0.02 0.03
0.2: 0.02 0.00 0.00 0.01
0.4: 0.01 0.00 0.00 0.00
0.6: 0.07 0.00 0.03 0.00
0.8: 0.16 0.00 0.08 0.00
1.0: 0.23 0.00 0.12 0.01
1.2: 0.27 0.00 0.14 0.01
1.4: 0.32 0.00 0.17 0.01
1.6: 0.35 0.00 0.20 0.01
1.8: 0.41 0.00 0.23 0.01
2.0: 0.42 0.00 0.25 0.01
2.2: 0.43 0.00 0.26 0.01
2.4: 0.42 0.00 0.26 0.01
2.6: 0.52 0.00 0.33 0.01
2.8: 0.58 0.00 0.38 0.01
3.0: 0.44 0.00 0.29 0.01
3.2: 0.45 0.00 0.29 0.02
3.4: 0.43 0.00 0.28 0.02
3.6: 0.42 0.00 0.28 0.02
3.8: 0.32 0.00 0.20 0.02
4.0: 0.25 0.01 0.14 0.02
4.2: 0.29 0.01 0.14 0.03
4.4: 0.28 0.01 0.12 0.02
4.6: 0.32 0.02 0.13 0.01
4.8: 0.36 0.02 0.15 0.01
5.0: 0.41 0.03 0.16 0.01
5.2: 0.42 0.04 0.16 0.01
5.4: 0.39 0.04 0.14 0.01
5.6: 0.42 0.04 0.14 0.01
5.8: 0.42 0.04 0.13 0.01
6.0: 0.33 0.03 0.09 0.01
6.2: 0.29 0.03 0.07 0.01

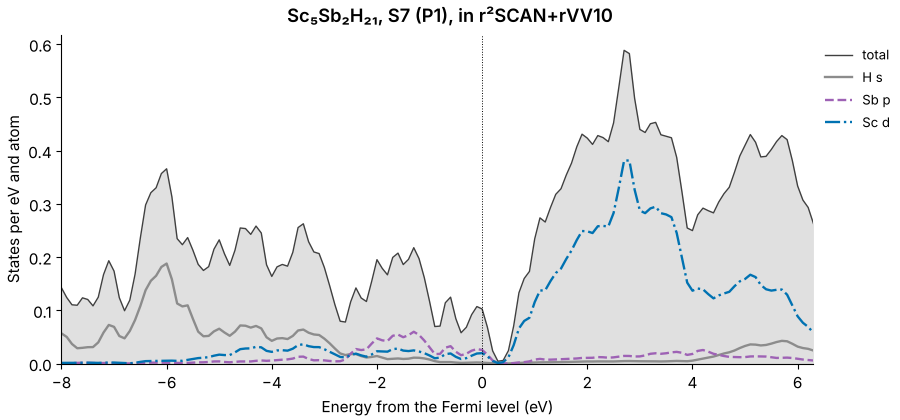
Density of states of S7, smeared by 0.1 eV. It is a metal. No bands along a path were calculated for this cell of 56 atoms.

S8, an ordered state, has 56 atoms in the cell that was calculated.
Its relaxation, from the learned potential's structure, with the volume in Å³/atom, the pressure in GPa, the largest force in eV/Å and the energy in meV/atom above the last step's:
10.870 +0.62 0.356 +1.25
11.088 +0.06 0.350 +1.51
11.051 -0.48 0.291 +0.63
10.964 -0.23 0.306 +0.78
10.987 -0.07 0.108 +0.26
10.974 -0.09 0.065 +0.10
10.979 -0.20 0.137 +0.06
10.977 -0.17 0.057 +0.03
10.975 -0.11 0.036 +0.04
10.975 -0.10 0.392 +1.08
10.757 +0.50 0.396 +1.64
10.989 -0.13 0.199 +0.89
11.020 -0.24 0.173 +0.79
10.967 -0.08 0.203 +0.83
10.997 -0.17 0.181 +0.68
10.965 -0.03 0.247 +0.76
11.024 -0.23 0.178 +0.69
11.024 -0.27 0.464 +1.05
10.811 +0.32 0.447 +1.23
10.948 -0.13 0.220 +0.25
10.954 -0.11 0.290 +0.18
10.974 -0.12 0.164 +0.20
10.971 -0.12 0.488 +0.12
10.959 -0.16 0.434 +0.32
10.958 -0.10 0.193 +0.05
10.958 -0.08 0.140 +0.02
10.968 -0.11 0.027 0.00
The relaxation didn't finish. Its last structure:
P1; a 3.309, b 13.607, c 13.776, α 94.2, β 90.1, γ 96.9
Sc 0.463 0.833 0.987
Sc 0.643 0.196 0.966
Sc 0.041 0.991 0.877
Sc 0.077 0.061 0.117
Sc 0.853 0.613 0.970
Sc 0.620 0.147 0.694
Sc 0.937 0.777 0.192
Sc 0.247 0.406 0.019
Sc 0.533 0.969 0.303
Sc 0.077 0.056 0.496
Sb 0.127 0.161 0.317
Sb 0.342 0.594 0.154
Sb 0.193 0.305 0.819
Sb 0.021 0.949 0.670
H 0.463 0.830 0.129
H 0.097 0.104 0.976
H 0.394 0.693 0.928
H 0.169 0.249 0.035
H 0.548 0.998 0.445
H 0.461 0.818 0.275
H 0.207 0.333 0.161
H 0.310 0.534 0.933
H 0.552 0.010 0.166
H 0.506 0.921 0.883
H 0.014 0.934 0.019
H 0.588 0.088 0.846
H 0.373 0.697 0.716
H 0.769 0.440 0.309
H 0.608 0.275 0.593
H 0.857 0.734 0.351
H 0.013 0.929 0.215
H 0.608 0.119 0.553
H 0.781 0.475 0.991
H 0.710 0.332 0.034
H 0.332 0.557 0.387
H 0.945 0.569 0.812
H 0.502 0.805 0.503
H 0.250 0.401 0.500
H 0.876 0.611 0.563
H 0.329 0.519 0.648
H 0.739 0.387 0.321
H 0.495 0.746 0.728
H 0.953 0.690 0.329
H 0.768 0.300 0.630
H 0.243 0.388 0.178
H 0.018 0.937 0.380
H 0.130 0.166 0.624
H 0.927 0.759 0.039
H 0.619 0.146 0.096
H 0.963 0.833 0.899
H 0.759 0.595 0.806
H 0.353 0.584 0.436
H 0.215 0.355 0.466
H 0.403 0.759 0.475
H 0.884 0.665 0.579
H 0.307 0.475 0.679
Sc has 6 to 9 H at 1.91–2.32 Å; H–H contacts of 0.74–0.77 Å.
By those neighbours, the Sc polyhedra share corners, edges and faces with one another and form a three-dimensional network; no two Sb share an anion. All the bonds between cations and anions together form isolated groups and a three-dimensional network.

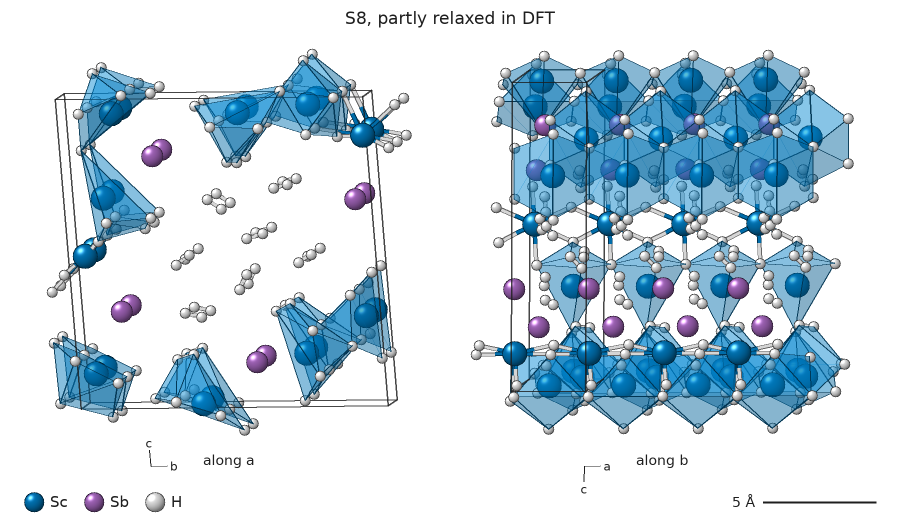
S8, partly relaxed in DFT, seen along a (left) and along b (right), with its conventional cell outlined. Polyhedra are drawn round Sc where four to nine neighbours enclose it.

Volume 10.97 Å³/atom. Energy +5.1 meV/atom above DFT's lowest, where the learned potential had +1.8 above its own lowest of these.
On the final k-mesh, 10×3×3, the largest force is 0.381 eV/Å.
It is a metal, with 0.068 states per eV and atom at the Fermi level, whose weight in the atoms' spheres is 60% Sc d, 29% Sb p and 4% Sb s.
The relaxation and the bands in r²SCAN+rVV10 took 13782 s on 16 CPU cores (Intel(R) Xeon(R) Processor @ 2.80GHz), not counting earlier runs of it.
The density of states per eV and atom, smeared by 0.1 eV, against the energy in eV from the Fermi level. An orbital's share counts only what lies in the atoms' spheres. Energies with no states are left out. Columns: total, H s, Sc d, Sb p.
-8.0: 0.14 0.04 0.00 0.00
-7.8: 0.13 0.05 0.00 0.00
-7.6: 0.14 0.06 0.00 0.00
-7.4: 0.11 0.04 0.00 0.00
-7.2: 0.13 0.06 0.00 0.00
-7.0: 0.17 0.08 0.00 0.00
-6.8: 0.24 0.11 0.00 0.00
-6.6: 0.27 0.14 0.00 0.00
-6.4: 0.26 0.14 0.00 0.00
-6.2: 0.25 0.12 0.01 0.00
-6.0: 0.32 0.16 0.01 0.00
-5.8: 0.21 0.09 0.01 0.00
-5.6: 0.14 0.05 0.01 0.00
-5.4: 0.17 0.05 0.01 0.00
-5.2: 0.21 0.06 0.01 0.00
-5.0: 0.23 0.07 0.02 0.00
-4.8: 0.27 0.08 0.03 0.00
-4.6: 0.22 0.07 0.02 0.00
-4.4: 0.20 0.06 0.02 0.00
-4.2: 0.20 0.06 0.03 0.00
-4.0: 0.18 0.05 0.02 0.00
-3.8: 0.18 0.05 0.03 0.00
-3.6: 0.13 0.03 0.02 0.00
-3.4: 0.16 0.03 0.02 0.02
-3.2: 0.14 0.03 0.02 0.01
-3.0: 0.10 0.02 0.01 0.02
-2.8: 0.13 0.02 0.02 0.02
-2.6: 0.10 0.01 0.01 0.02
-2.4: 0.11 0.01 0.01 0.02
-2.2: 0.17 0.01 0.02 0.04
-2.0: 0.21 0.01 0.03 0.05
-1.8: 0.22 0.01 0.03 0.05
-1.6: 0.25 0.01 0.03 0.07
-1.4: 0.25 0.01 0.03 0.06
-1.2: 0.23 0.01 0.03 0.06
-1.0: 0.11 0.00 0.01 0.03
-0.8: 0.08 0.00 0.01 0.02
-0.6: 0.06 0.00 0.01 0.01
-0.4: 0.04 0.00 0.01 0.01
-0.2: 0.05 0.00 0.01 0.01
0.0: 0.07 0.00 0.02 0.01
0.2: 0.07 0.00 0.02 0.01
0.4: 0.09 0.00 0.04 0.01
0.6: 0.18 0.00 0.09 0.01
0.8: 0.18 0.00 0.09 0.01
1.0: 0.24 0.00 0.12 0.01
1.2: 0.32 0.00 0.17 0.01
1.4: 0.31 0.00 0.17 0.01
1.6: 0.35 0.00 0.20 0.01
1.8: 0.36 0.00 0.21 0.01
2.0: 0.46 0.00 0.27 0.01
2.2: 0.49 0.01 0.30 0.01
2.4: 0.48 0.01 0.31 0.01
2.6: 0.50 0.01 0.33 0.01
2.8: 0.49 0.01 0.32 0.01
3.0: 0.50 0.01 0.33 0.01
3.2: 0.43 0.01 0.28 0.01
3.4: 0.40 0.01 0.26 0.01
3.6: 0.34 0.01 0.22 0.01
3.8: 0.31 0.01 0.19 0.01
4.0: 0.32 0.01 0.17 0.02
4.2: 0.33 0.02 0.16 0.02
4.4: 0.31 0.02 0.13 0.02
4.6: 0.32 0.02 0.13 0.02
4.8: 0.32 0.02 0.12 0.02
5.0: 0.40 0.03 0.15 0.01
5.2: 0.48 0.04 0.18 0.02
5.4: 0.41 0.04 0.15 0.02
5.6: 0.31 0.03 0.11 0.01
5.8: 0.29 0.03 0.08 0.01
6.0: 0.28 0.03 0.07 0.01

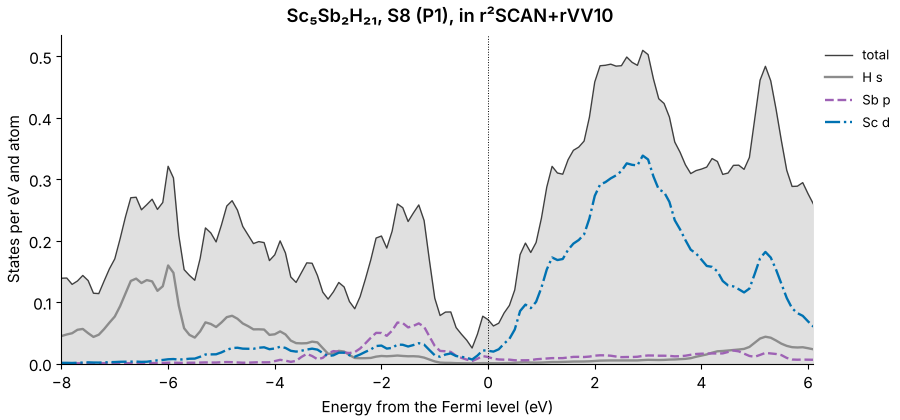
Density of states of S8, smeared by 0.1 eV. It is a metal. No bands along a path were calculated for this cell of 56 atoms.

S82, an ordered state, has 56 atoms in the cell that was calculated.
Relaxed:
P1; a 5.701, b 5.814, c 20.305, α 90.1, β 91.2, γ 106.4
Sc 0.477 0.249 0.299
Sc 0.112 0.187 0.459
Sc 0.620 0.991 0.576
Sc 0.061 0.689 0.518
Sc 0.052 0.630 0.339
Sc 0.234 0.301 0.613
Sc 0.772 0.559 0.664
Sc 0.537 0.803 0.415
Sc 0.333 0.899 0.727
Sc 0.522 0.748 0.248
Sb 0.408 0.414 0.766
Sb 0.655 0.346 0.440
Sb 0.939 0.089 0.317
Sb 0.863 0.066 0.707
H 0.949 0.169 0.551
H 0.680 0.542 0.041
H 0.880 0.337 0.132
H 0.929 0.356 0.167
H 0.776 0.124 0.005
H 0.736 0.517 0.766
H 0.779 0.767 0.158
H 0.427 0.420 0.220
H 0.199 0.782 0.830
H 0.586 0.321 0.596
H 0.750 0.548 0.282
H 0.171 0.664 0.251
H 0.335 0.996 0.634
H 0.070 0.629 0.712
H 0.862 0.853 0.182
H 0.482 0.051 0.222
H 0.186 0.909 0.830
H 0.205 0.529 0.422
H 0.228 0.436 0.524
H 0.838 0.887 0.475
H 0.820 0.752 0.578
H 0.466 0.658 0.622
H 0.429 0.780 0.506
H 0.197 0.873 0.428
H 0.713 0.671 0.032
H 0.877 0.140 0.030
H 0.038 0.534 0.604
H 0.388 0.898 0.329
H 0.398 0.561 0.329
H 0.258 0.050 0.536
H 0.164 0.719 0.994
H 0.731 0.906 0.896
H 0.365 0.782 0.148
H 0.875 0.365 0.869
H 0.930 0.391 0.903
H 0.350 0.647 0.149
H 0.350 0.213 0.956
H 0.312 0.157 0.076
H 0.337 0.187 0.112
H 0.376 0.262 0.922
H 0.677 0.776 0.889
H 0.286 0.706 0.986
Sc has 2 to 8 H at 1.86–2.31 Å (uncounted ones from 2.28); Sb has 0 or 1 H at 1.80 Å; H–H contacts of 0.74–0.77 Å.
By those neighbours, the Sc polyhedra share corners, edges and faces with one another and form sheets; no two Sb share an anion. All the bonds between cations and anions together form isolated groups and sheets.
Volume 11.53 Å³/atom. Energy +12.7 meV/atom above DFT's lowest, where the learned potential had +9.1 above its own lowest of these.
On the final k-mesh, 4×4×1, the largest force is 0.013 eV/Å.
The gap is 0.69 eV, and direct.
The valence top lies at k = (0.500, 0.250, 0.000) in the calculated cell's axes, and is 48% Sb p, 39% Sc d and 9% H s. Its inverse masses along x, y and z are 0.81, 0.66 and 0.00 per electron mass.
The conduction bottom lies at k = (0.500, 0.250, 0.000) in the calculated cell's axes, and is 90% Sc d. Its inverse masses along x, y and z are 0.76, 0.55 and -0.01 per electron mass.
The relaxation and the bands in r²SCAN+rVV10 took 6938 s on 16 CPU cores (AMD EPYC).
In our DFT code, on that code's own k-mesh, r²SCAN without rVV10 gives a gap of 0.80 eV and the hybrid with 12.1% exact exchange 1.32 eV. That share is 1/ε∞, with ε∞ = 8.25 from r²SCAN's linear response for S1, since this one's own ε∞ wasn't calculated. Adding the shift gives 1.22 eV.
